# The electronic structure of BeXe5Cl12, state by state

The nominal charges in BeXe5Cl12 are Be +2, Xe +2 and Cl -1. A search with a learned interatomic potential found its low states, of which a few were chosen to stand for the rest. The states were relaxed in DFT (VASP 6.6.1, r²SCAN+rVV10, PAW, a cutoff of 600 eV, no spin-orbit coupling and no U), keeping their symmetry. They were picked by the potential's energies, as the lowest states of the close polymorphs and of some unlike ones, with samples of the orderings, so some low states are left out. The relaxations used a coarser k-mesh than the final energies and bands. A structure is given by its space group, its conventional cell in Å and degrees, and one atom of each site, with its Wyckoff position and fractional coordinates. Wave vectors and meshes refer to the primitive cell that was calculated, which isn't always the one printed. An atom's neighbours are those within 1.2 times the distance of its nearest, with each distance scaled by the two atoms' covalent radii, and any within the sum of those radii.

F1-1, one ordering of polymorph F1, has 36 atoms in the cell that was calculated.
Its relaxation, from the learned potential's structure, with the volume in Å³/atom, the pressure in GPa, the largest force in eV/Å and the energy in meV/atom above the last step's:
36.422 +0.02 0.189 +2.35
35.698 +0.14 0.195 +1.62
35.368 +0.11 0.167 +0.67
35.087 -0.01 0.333 +1.25
35.311 +0.05 0.094 +0.34
35.413 -0.02 0.121 +0.23
35.358 +0.04 0.077 +0.14
35.360 +0.07 0.065 +0.10
35.383 +0.04 0.057 +0.04
35.407 +0.02 0.074 +0.03
35.397 +0.04 0.026 0.00
Relaxed:
P1; a 5.108, b 15.152, c 16.917, α 77.6, β 85.3, γ 88.7
Be 0.794 0.495 0.516
Be 0.293 0.495 0.515
Xe 0.504 0.187 0.619
Xe 0.386 0.068 0.315
Xe 0.620 0.917 0.734
Xe 0.609 0.803 0.422
Xe 0.917 0.687 0.092
Xe 0.896 0.551 0.768
Xe 0.134 0.446 0.259
Xe 0.225 0.336 0.944
Xe 0.455 0.892 0.983
Xe 0.934 0.928 0.182
Cl 0.032 0.594 0.531
Cl 0.568 0.533 0.421
Cl 0.519 0.456 0.609
Cl 0.055 0.396 0.500
Cl 0.134 0.040 0.549
Cl 0.906 0.958 0.507
Cl 0.678 0.524 0.969
Cl 0.459 0.496 0.075
Cl 0.765 0.126 0.997
Cl 0.318 0.675 0.891
Cl 0.724 0.311 0.139
Cl 0.230 0.122 0.864
Cl 0.995 0.052 0.811
Cl 0.972 0.213 0.187
Cl 0.040 0.764 0.848
Cl 0.443 0.111 0.074
Cl 0.006 0.310 0.719
Cl 0.692 0.304 0.799
Cl 0.572 0.291 0.378
Cl 0.879 0.211 0.410
Cl 0.181 0.789 0.616
Cl 0.462 0.702 0.660
Cl 0.439 0.694 0.236
Cl 0.115 0.691 0.312
Be has 4 Cl at 2.02–2.03 Å; Cl–Cl contacts of 1.99–2.01 Å.
By those neighbours, the Be polyhedra share edges with one another and form chains; no two Xe share an anion. All the bonds between cations and anions together form isolated groups and chains.

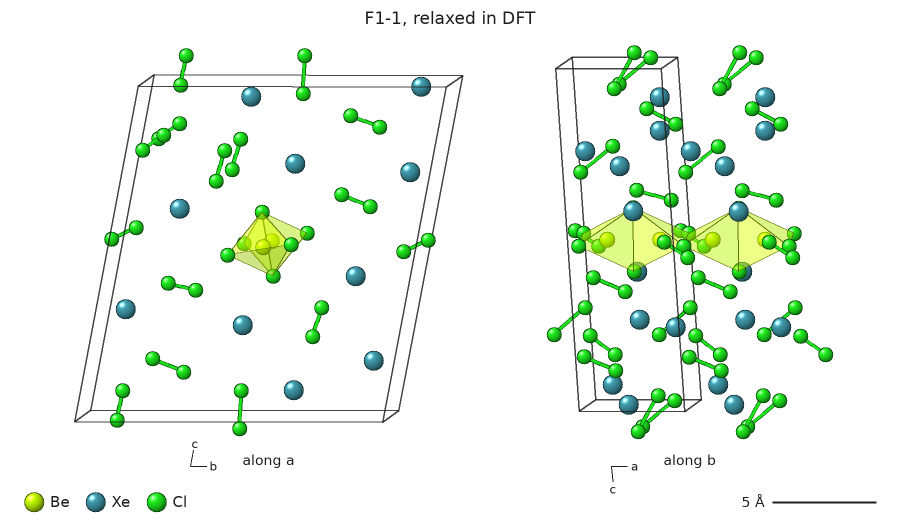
F1-1, relaxed in DFT, seen along a (left) and along b (right), with its conventional cell outlined. Polyhedra are drawn round Be.

Volume 35.40 Å³/atom. Energy +0.6 meV/atom above DFT's lowest, where the learned potential had 0.0 above its own lowest of these.
On the final k-mesh, 5×2×2, the largest force is 0.027 eV/Å.
The gap is 2.81 eV, and the smallest direct one 2.81 eV.
The valence top lies at k = (0.400, 0.500, 0.500) in the calculated cell's axes, and is 95% Cl p and 5% Xe p. Its inverse masses along x, y and z are -0.04, 0.00 and 0.03 per electron mass.
The conduction bottom lies at k = (0.200, 0.500, 0.500) in the calculated cell's axes, and is 84% Cl p, 8% Cl s and 7% Xe p. Its inverse masses along x, y and z are 0.02, 0.01 and 0.03 per electron mass.
The relaxation and the bands in r²SCAN+rVV10 took 6713 s on 16 CPU cores (Intel(R) Xeon(R) Processor).
In our DFT code, on that code's own k-mesh, r²SCAN without rVV10 gives a gap of 2.83 eV and the hybrid with 38.6% exact exchange 6.37 eV. That share is 1/ε∞, with ε∞ = 2.59 from r²SCAN's linear response for S2, since this one's own ε∞ wasn't calculated. Adding the shift gives 6.35 eV.
The density of states per eV and atom, smeared by 0.1 eV, against the energy in eV from the valence top. An orbital's share counts only what lies in the atoms' spheres. Energies with no states are left out. Columns: total, Cl s, Cl p, Xe p, Xe d.
-5.8: 0.04 0.00 0.02 0.00 0.00
-5.6: 0.34 0.01 0.14 0.00 0.00
-5.4: 0.98 0.04 0.39 0.01 0.00
-5.2: 1.08 0.04 0.43 0.01 0.00
-5.0: 0.50 0.02 0.18 0.00 0.00
-4.8: 0.32 0.01 0.10 0.00 0.00
-4.6: 0.11 0.00 0.03 0.00 0.00
-4.4: 0.03 0.00 0.01 0.00 0.00
-4.2: 0.14 0.00 0.04 0.00 0.00
-4.0: 0.20 0.00 0.06 0.00 0.00
-3.8: 0.43 0.00 0.14 0.01 0.00
-3.6: 1.18 0.00 0.41 0.04 0.00
-3.4: 1.55 0.00 0.56 0.05 0.00
-3.2: 1.40 0.00 0.51 0.04 0.00
-3.0: 0.99 0.00 0.37 0.03 0.00
-2.8: 0.49 0.00 0.18 0.01 0.00
-2.6: 0.21 0.00 0.08 0.01 0.00
-2.4: 0.45 0.00 0.16 0.03 0.00
-2.2: 0.42 0.00 0.10 0.11 0.00
-2.0: 0.93 0.00 0.11 0.43 0.00
-1.8: 1.62 0.00 0.14 0.84 0.00
-1.6: 2.13 0.01 0.16 1.20 0.00
-1.4: 2.03 0.00 0.18 1.13 0.00
-1.2: 1.34 0.00 0.15 0.71 0.00
-1.0: 0.84 0.00 0.06 0.50 0.00
-0.8: 0.84 0.00 0.23 0.23 0.00
-0.6: 1.38 0.00 0.56 0.10 0.00
-0.4: 1.62 0.00 0.68 0.08 0.00
-0.2: 1.46 0.00 0.64 0.05 0.00
0.0: 0.50 0.00 0.22 0.02 0.00
0.2: 0.02 0.00 0.01 0.00 0.00
2.6: 0.03 0.00 0.01 0.00 0.00
2.8: 0.43 0.02 0.18 0.01 0.00
3.0: 1.01 0.04 0.43 0.02 0.00
3.2: 0.97 0.04 0.42 0.02 0.00
3.4: 0.31 0.01 0.14 0.00 0.00
3.6: 0.03 0.00 0.01 0.00 0.00
6.6: 0.02 0.00 0.00 0.00 0.00
6.8: 0.07 0.00 0.00 0.00 0.00
7.0: 0.17 0.01 0.01 0.00 0.00
7.2: 0.34 0.01 0.01 0.00 0.00
7.4: 0.38 0.01 0.01 0.01 0.00
7.6: 0.32 0.01 0.01 0.01 0.01
7.8: 0.59 0.02 0.02 0.01 0.02
8.0: 0.78 0.02 0.02 0.01 0.03
8.2: 0.89 0.02 0.03 0.02 0.04
8.4: 0.89 0.01 0.03 0.02 0.05
8.6: 1.00 0.01 0.03 0.02 0.07
8.8: 0.90 0.01 0.03 0.02 0.07
9.0: 1.02 0.01 0.03 0.02 0.08

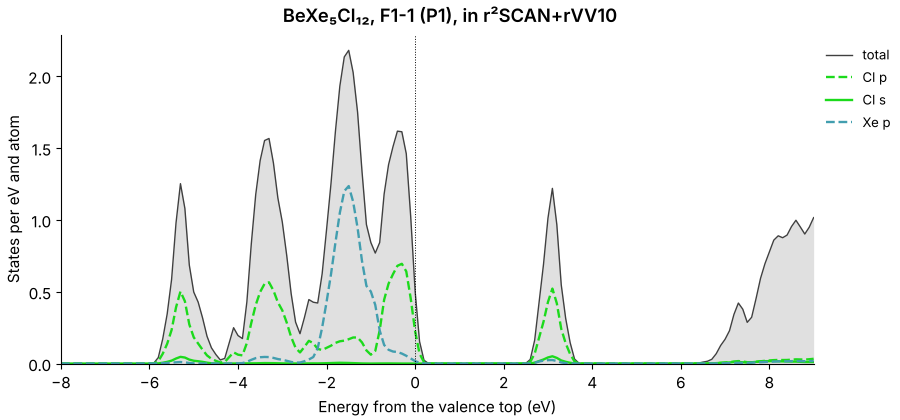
Density of states of F1-1, smeared by 0.1 eV. The gap on the k-mesh is 2.81 eV. The valence top has most weight on Cl p, and the conduction bottom on Cl p. No bands along a path were calculated for this cell of 36 atoms.

F1-SQS, a special quasirandom structure of polymorph F1, has 36 atoms in the cell that was calculated.
Relaxed:
P1; a 4.111, b 14.568, c 22.166, α 101.7, β 93.6, γ 95.6
Be 0.752 0.769 0.593
Be 0.933 0.214 0.002
Xe 0.473 0.526 0.609
Xe 0.956 0.533 0.441
Xe 0.879 0.098 0.322
Xe 0.267 0.023 0.630
Xe 0.341 0.850 0.225
Xe 0.051 0.642 0.974
Xe 0.363 0.589 0.281
Xe 0.703 0.469 0.788
Xe 0.644 0.899 0.010
Xe 0.139 0.962 0.830
Cl 0.502 0.769 0.523
Cl 0.006 0.772 0.663
Cl 0.691 0.356 0.312
Cl 0.298 0.317 0.459
Cl 0.477 0.195 0.468
Cl 0.688 0.029 0.484
Cl 0.206 0.378 0.990
Cl 0.403 0.411 0.914
Cl 0.239 0.120 0.005
Cl 0.607 0.534 0.097
Cl 0.027 0.245 0.818
Cl 0.000 0.140 0.133
Cl 0.136 0.027 0.163
Cl 0.733 0.153 0.753
Cl 0.851 0.656 0.143
Cl 0.650 0.189 0.925
Cl 0.455 0.280 0.233
Cl 0.869 0.298 0.078
Cl 0.164 0.303 0.670
Cl 0.890 0.251 0.590
Cl 0.268 0.924 0.425
Cl 0.884 0.824 0.373
Cl 0.392 0.705 0.850
Cl 0.588 0.724 0.773
Be has 2 or 3 Cl at 1.80–1.96 Å; Cl–Cl contacts of 1.99–2.32 Å.
By those neighbours, no two Be share an anion; no two Xe share an anion. All the bonds between cations and anions together form isolated groups.
Volume 35.82 Å³/atom. Energy +85.9 meV/atom above DFT's lowest, where the learned potential had +103.5 above its own lowest of these.
On the final k-mesh, 8×3×2, the largest force is 0.036 eV/Å.
It is a metal, with 0.486 states per eV and atom at the Fermi level, whose weight in the atoms' spheres is 92% Cl p and 8% Xe p.
The relaxation and the bands in r²SCAN+rVV10 took 4579 s on 16 CPU cores (AMD EPYC), not counting earlier runs of it.

S14, an ordered state, has 36 atoms in the cell that was calculated.
Its relaxation, from the learned potential's structure, with the volume in Å³/atom, the pressure in GPa, the largest force in eV/Å and the energy in meV/atom above the last step's:
36.703 +0.02 0.197 +3.02
35.974 +0.14 0.203 +2.42
35.711 +0.10 0.174 +1.26
35.549 +0.02 0.314 +0.93
35.572 -0.01 0.208 +0.66
35.683 0.00 0.199 +0.65
35.735 +0.02 0.127 +0.31
35.729 -0.01 0.409 +0.52
35.684 +0.09 0.162 +0.30
35.661 +0.03 0.288 +0.25
35.703 -0.04 0.380 +0.60
35.746 +0.03 0.237 +0.28
35.712 +0.02 0.173 +0.09
35.675 +0.05 0.305 +0.31
35.698 +0.06 0.087 +0.06
35.722 +0.03 0.098 +0.05
35.720 +0.04 0.045 +0.02
35.707 +0.04 0.099 +0.03
35.708 +0.05 0.017 0.00
Relaxed:
P1; a 5.147, b 14.609, c 17.984, α 72.8, β 85.0, γ 86.1
Be 0.162 0.502 0.480
Be 0.660 0.501 0.481
Xe 0.965 0.373 0.878
Xe 0.581 0.929 0.693
Xe 0.441 0.069 0.248
Xe 0.908 0.191 0.575
Xe 0.005 0.940 0.112
Xe 0.552 0.453 0.241
Xe 0.436 0.557 0.719
Xe 0.062 0.657 0.085
Xe 0.478 0.161 0.001
Xe 0.573 0.871 0.944
Cl 0.433 0.397 0.473
Cl 0.893 0.462 0.572
Cl 0.931 0.539 0.389
Cl 0.390 0.606 0.488
Cl 0.546 0.946 0.469
Cl 0.338 0.059 0.487
Cl 0.594 0.484 0.029
Cl 0.412 0.544 0.932
Cl 0.954 0.109 0.865
Cl 0.159 0.345 0.108
Cl 0.144 0.047 0.790
Cl 0.056 0.888 0.346
Cl 0.804 0.789 0.404
Cl 0.860 0.673 0.846
Cl 0.876 0.251 0.146
Cl 0.146 0.765 0.800
Cl 0.304 0.695 0.279
Cl 0.581 0.780 0.217
Cl 0.867 0.717 0.616
Cl 0.152 0.806 0.563
Cl 0.786 0.199 0.369
Cl 0.102 0.277 0.335
Cl 0.567 0.245 0.762
Cl 0.294 0.312 0.689
Be has 4 Cl at 2.02–2.03 Å; Cl–Cl contacts of 1.99–2.01 Å.
By those neighbours, the Be polyhedra share edges with one another and form chains; no two Xe share an anion. All the bonds between cations and anions together form isolated groups and chains.

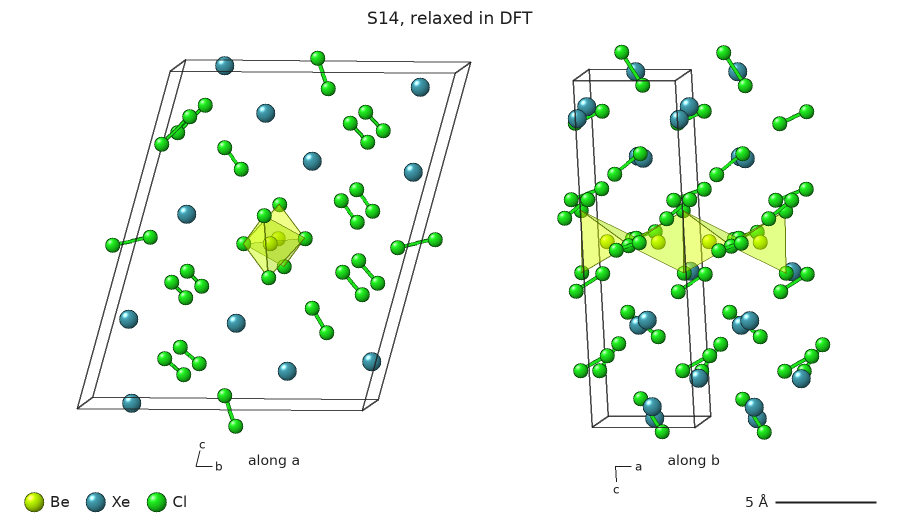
S14, relaxed in DFT, seen along a (left) and along b (right), with its conventional cell outlined. Polyhedra are drawn round Be.

Volume 35.71 Å³/atom. Energy +2.5 meV/atom above DFT's lowest, where the learned potential had +1.1 above its own lowest of these.
On the final k-mesh, 5×2×2, the largest force is 0.017 eV/Å.
The gap is 2.79 eV, and the smallest direct one 2.83 eV.
The valence top lies at k = (0.400, 0.000, 0.500) in the calculated cell's axes, and is 94% Cl p and 6% Xe p. Its inverse masses along x, y and z are 0.52, 0.03 and 0.00 per electron mass.
The conduction bottom lies at k = (0.000, 0.500, 0.500) in the calculated cell's axes, and is 88% Cl p and 9% Cl s. Its inverse masses along x, y and z are 0.01, 0.00 and 0.01 per electron mass.
The relaxation and the bands in r²SCAN+rVV10 took 6615 s on 16 CPU cores (Intel(R) Xeon(R) Processor).
In our DFT code, on that code's own k-mesh, r²SCAN without rVV10 gives a gap of 2.85 eV and the hybrid with 38.6% exact exchange 6.48 eV. That share is 1/ε∞, with ε∞ = 2.59 from r²SCAN's linear response for S2, since this one's own ε∞ wasn't calculated. Adding the shift gives 6.42 eV.
The density of states per eV and atom, smeared by 0.1 eV, against the energy in eV from the valence top. An orbital's share counts only what lies in the atoms' spheres. Energies with no states are left out. Columns: total, Cl p, Xe p, Xe d.
-5.8: 0.07 0.03 0.00 0.00
-5.6: 0.42 0.17 0.00 0.00
-5.4: 1.02 0.40 0.01 0.00
-5.2: 0.92 0.37 0.01 0.00
-5.0: 0.45 0.17 0.00 0.00
-4.8: 0.33 0.10 0.00 0.00
-4.6: 0.12 0.04 0.00 0.00
-4.4: 0.03 0.01 0.00 0.00
-4.2: 0.16 0.05 0.00 0.00
-4.0: 0.20 0.06 0.00 0.00
-3.8: 0.53 0.18 0.01 0.00
-3.6: 0.97 0.34 0.02 0.00
-3.4: 1.25 0.45 0.03 0.00
-3.2: 1.45 0.53 0.04 0.00
-3.0: 1.07 0.40 0.02 0.00
-2.8: 0.64 0.25 0.01 0.00
-2.6: 0.38 0.15 0.01 0.00
-2.4: 0.47 0.16 0.04 0.00
-2.2: 0.58 0.10 0.21 0.00
-2.0: 0.93 0.13 0.40 0.00
-1.8: 1.43 0.13 0.73 0.00
-1.6: 1.76 0.15 0.96 0.00
-1.4: 2.05 0.17 1.16 0.00
-1.2: 1.41 0.12 0.80 0.00
-1.0: 1.11 0.06 0.69 0.00
-0.8: 0.68 0.16 0.22 0.00
-0.6: 1.09 0.44 0.09 0.00
-0.4: 1.86 0.79 0.09 0.00
-0.2: 1.72 0.74 0.07 0.00
0.0: 0.43 0.19 0.02 0.00
0.2: 0.01 0.01 0.00 0.00
2.6: 0.03 0.01 0.00 0.00
2.8: 0.37 0.16 0.00 0.00
3.0: 0.83 0.35 0.01 0.00
3.2: 1.09 0.48 0.02 0.00
3.4: 0.45 0.20 0.01 0.00
3.6: 0.02 0.01 0.00 0.00
6.4: 0.01 0.00 0.00 0.00
6.6: 0.02 0.00 0.00 0.00
6.8: 0.08 0.00 0.00 0.00
7.0: 0.18 0.01 0.00 0.00
7.2: 0.34 0.02 0.00 0.00
7.4: 0.38 0.02 0.01 0.01
7.6: 0.38 0.01 0.01 0.01
7.8: 0.63 0.02 0.01 0.02
8.0: 0.81 0.02 0.02 0.04
8.2: 0.92 0.03 0.02 0.05
8.4: 0.86 0.02 0.02 0.05
8.6: 0.89 0.03 0.02 0.06
8.8: 0.95 0.03 0.02 0.07

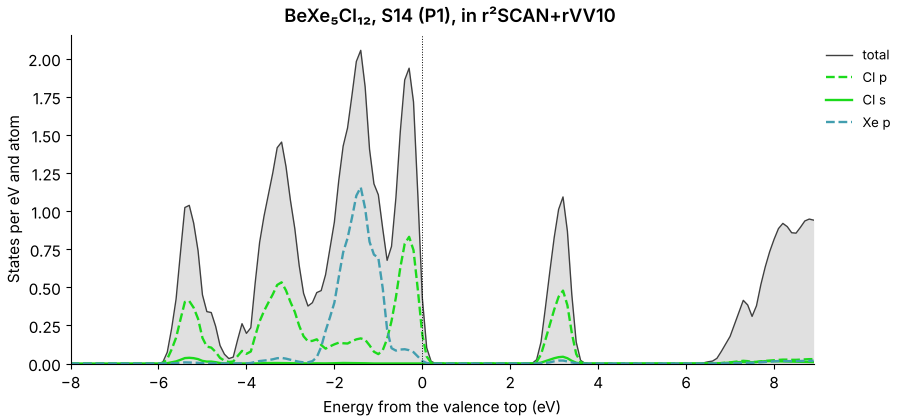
Density of states of S14, smeared by 0.1 eV. The gap on the k-mesh is 2.79 eV. The valence top has most weight on Cl p, and the conduction bottom on Cl p. No bands along a path were calculated for this cell of 36 atoms.

S17, an ordered state, has 36 atoms in the cell that was calculated.
Its relaxation, from the learned potential's structure, with the volume in Å³/atom, the pressure in GPa, the largest force in eV/Å and the energy in meV/atom above the last step's:
36.697 +0.02 0.195 +2.78
35.968 +0.14 0.204 +2.14
35.750 +0.09 0.106 +1.09
35.495 +0.03 0.340 +1.13
35.545 +0.04 0.165 +0.93
35.643 -0.01 0.139 +0.60
35.719 +0.02 0.249 +0.54
35.666 +0.07 0.109 +0.47
35.573 +0.04 0.182 +0.34
35.630 +0.02 0.261 +0.31
35.672 +0.04 0.113 +0.27
35.630 +0.02 0.176 +0.18
35.569 +0.06 0.112 +0.16
35.596 +0.03 0.140 +0.07
35.643 +0.02 0.171 +0.09
35.605 +0.04 0.057 0.00
35.581 +0.03 0.184 -0.01
35.569 +0.05 0.061 -0.04
35.586 +0.01 0.134 -0.02
35.574 +0.05 0.072 -0.06
35.578 +0.03 0.133 -0.03
35.569 +0.02 0.101 -0.07
35.569 +0.03 0.103 +0.03
36.285 -0.10 0.104 +0.31
35.543 +0.05 0.020 0.00
Relaxed:
P1; a 5.200, b 13.790, c 18.287, α 99.5, β 90.4, γ 98.2
Be 0.774 0.525 0.516
Be 0.274 0.524 0.516
Xe 0.074 0.846 0.612
Xe 0.932 0.084 0.137
Xe 0.528 0.083 0.734
Xe 0.037 0.174 0.418
Xe 0.932 0.390 0.121
Xe 0.504 0.483 0.749
Xe 0.488 0.565 0.273
Xe 0.445 0.965 0.284
Xe 0.944 0.973 0.886
Xe 0.394 0.854 0.035
Cl 0.484 0.414 0.527
Cl 0.009 0.489 0.430
Cl 0.039 0.560 0.601
Cl 0.563 0.635 0.503
Cl 0.416 0.046 0.501
Cl 0.691 0.977 0.537
Cl 0.429 0.469 0.976
Cl 0.562 0.587 0.053
Cl 0.606 0.215 0.946
Cl 0.894 0.341 0.823
Cl 0.825 0.770 0.158
Cl 0.599 0.766 0.724
Cl 0.859 0.696 0.896
Cl 0.099 0.699 0.194
Cl 0.188 0.284 0.865
Cl 0.374 0.174 0.025
Cl 0.296 0.748 0.791
Cl 0.068 0.594 0.921
Cl 0.863 0.823 0.372
Cl 0.164 0.762 0.402
Cl 0.140 0.219 0.646
Cl 0.857 0.290 0.617
Cl 0.387 0.248 0.241
Cl 0.655 0.323 0.316
Be has 4 Cl at 2.02–2.03 Å; Cl–Cl contacts of 1.99–2.01 Å.
By those neighbours, the Be polyhedra share edges with one another and form chains; no two Xe share an anion. All the bonds between cations and anions together form isolated groups and chains.

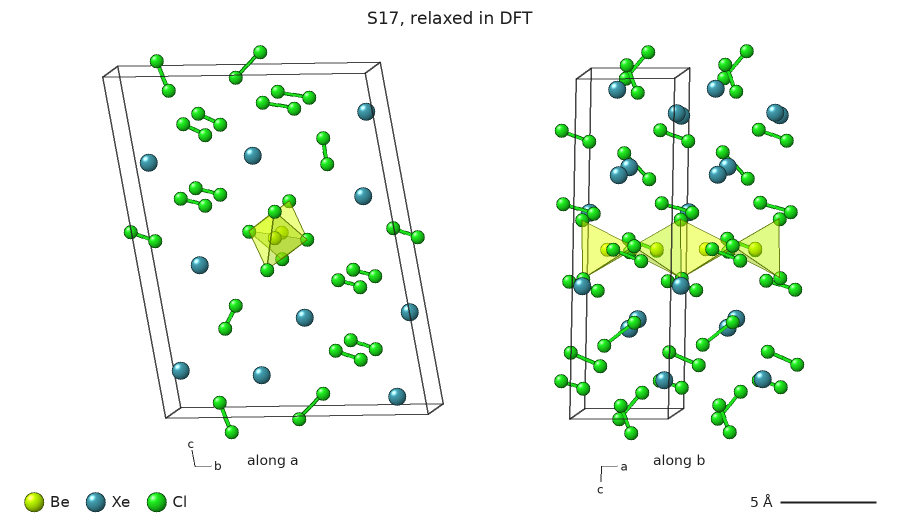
S17, relaxed in DFT, seen along a (left) and along b (right), with its conventional cell outlined. Polyhedra are drawn round Be.

Volume 35.54 Å³/atom. Energy +1.9 meV/atom above DFT's lowest, where the learned potential had +1.1 above its own lowest of these.
On the final k-mesh, 5×2×2, the largest force is 0.020 eV/Å.
The gap is 2.88 eV, and the smallest direct one 2.90 eV.
The valence top lies at k = (0.400, 0.500, 0.000) in the calculated cell's axes, and is 86% Cl p and 14% Xe p. Its inverse masses along x, y and z are -0.17, 0.04 and 0.01 per electron mass.
The conduction bottom lies at k = (0.000, 0.000, 0.000) in the calculated cell's axes, and is 85% Cl p, 9% Cl s and 5% Xe p. Its inverse masses along x, y and z are 0.06, 0.00 and 0.00 per electron mass.
The relaxation and the bands in r²SCAN+rVV10 took 11436 s on 16 CPU cores (Intel(R) Xeon(R) Processor @ 2.80GHz).
In our DFT code, on that code's own k-mesh, r²SCAN without rVV10 gives a gap of 2.89 eV and the hybrid with 38.6% exact exchange 6.42 eV. That share is 1/ε∞, with ε∞ = 2.59 from r²SCAN's linear response for S2, since this one's own ε∞ wasn't calculated. Adding the shift gives 6.41 eV.
The density of states per eV and atom, smeared by 0.1 eV, against the energy in eV from the valence top. An orbital's share counts only what lies in the atoms' spheres. Energies with no states are left out. Columns: total, Cl p, Xe p, Xe d.
-5.8: 0.08 0.03 0.00 0.00
-5.6: 0.42 0.17 0.00 0.00
-5.4: 1.02 0.40 0.01 0.00
-5.2: 1.03 0.41 0.01 0.00
-5.0: 0.44 0.16 0.00 0.00
-4.8: 0.30 0.09 0.00 0.00
-4.6: 0.08 0.02 0.00 0.00
-4.4: 0.03 0.01 0.00 0.00
-4.2: 0.25 0.08 0.00 0.00
-4.0: 0.11 0.04 0.00 0.00
-3.8: 0.46 0.16 0.01 0.00
-3.6: 1.01 0.35 0.03 0.00
-3.4: 1.70 0.61 0.05 0.00
-3.2: 1.27 0.46 0.04 0.00
-3.0: 0.93 0.35 0.02 0.00
-2.8: 0.63 0.24 0.01 0.00
-2.6: 0.38 0.14 0.01 0.00
-2.4: 0.48 0.15 0.06 0.00
-2.2: 0.80 0.13 0.31 0.00
-2.0: 0.88 0.13 0.37 0.00
-1.8: 1.24 0.11 0.64 0.00
-1.6: 1.78 0.15 0.96 0.00
-1.4: 2.07 0.16 1.18 0.00
-1.2: 1.85 0.13 1.11 0.00
-1.0: 0.80 0.06 0.48 0.00
-0.8: 0.48 0.17 0.06 0.00
-0.6: 1.30 0.52 0.09 0.00
-0.4: 1.75 0.74 0.09 0.00
-0.2: 1.46 0.64 0.06 0.00
0.0: 0.51 0.23 0.02 0.00
0.2: 0.02 0.01 0.00 0.00
2.8: 0.30 0.13 0.01 0.00
3.0: 0.99 0.43 0.02 0.00
3.2: 1.13 0.50 0.02 0.00
3.4: 0.35 0.15 0.01 0.00
6.4: 0.01 0.00 0.00 0.00
6.6: 0.02 0.00 0.00 0.00
6.8: 0.11 0.01 0.00 0.00
7.0: 0.26 0.01 0.00 0.00
7.2: 0.38 0.02 0.00 0.00
7.4: 0.29 0.01 0.01 0.01
7.6: 0.46 0.01 0.01 0.01
7.8: 0.65 0.02 0.01 0.03
8.0: 0.79 0.02 0.01 0.04
8.2: 0.84 0.02 0.02 0.05
8.4: 0.92 0.03 0.02 0.06
8.6: 0.88 0.03 0.02 0.06
8.8: 0.98 0.03 0.02 0.07

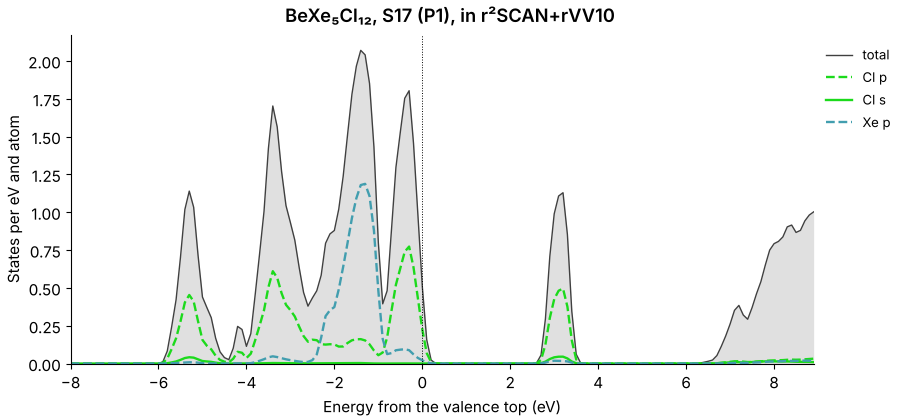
Density of states of S17, smeared by 0.1 eV. The gap on the k-mesh is 2.88 eV. The valence top has most weight on Cl p, and the conduction bottom on Cl p. No bands along a path were calculated for this cell of 36 atoms.

S199, an ordered state, has 36 atoms in the cell that was calculated.
Relaxed:
P1; a 5.086, b 15.711, c 17.051, α 102.9, β 95.3, γ 98.4
Be 0.755 0.485 0.521
Be 0.255 0.485 0.521
Xe 0.642 0.983 0.505
Xe 0.231 0.074 0.714
Xe 0.085 0.915 0.281
Xe 0.161 0.796 0.611
Xe 0.971 0.697 0.948
Xe 0.688 0.541 0.247
Xe 0.630 0.454 0.776
Xe 0.050 0.356 0.090
Xe 0.935 0.114 0.173
Xe 0.381 0.137 0.974
Cl 0.541 0.578 0.500
Cl 0.055 0.530 0.614
Cl 0.955 0.439 0.428
Cl 0.468 0.390 0.539
Cl 0.766 0.753 0.412
Cl 0.377 0.731 0.370
Cl 0.348 0.540 0.977
Cl 0.641 0.475 0.006
Cl 0.945 0.902 0.862
Cl 0.310 0.927 0.081
Cl 0.150 0.310 0.837
Cl 0.564 0.168 0.391
Cl 0.209 0.157 0.432
Cl 0.826 0.240 0.865
Cl 0.562 0.903 0.998
Cl 0.664 0.950 0.803
Cl 0.309 0.340 0.309
Cl 0.579 0.293 0.241
Cl 0.001 0.282 0.610
Cl 0.679 0.219 0.645
Cl 0.513 0.736 0.153
Cl 0.154 0.670 0.162
Cl 0.374 0.697 0.797
Cl 0.659 0.689 0.724
Be has 4 Cl at 2.02 Å; Cl–Cl contacts of 1.99–2.00 Å.
By those neighbours, the Be polyhedra share edges with one another and form chains; no two Xe share an anion. All the bonds between cations and anions together form isolated groups and chains.
Volume 36.19 Å³/atom. Energy +7.8 meV/atom above DFT's lowest, where the learned potential had +3.6 above its own lowest of these.
On the final k-mesh, 5×2×2, the largest force is 0.030 eV/Å.
The gap is 2.55 eV, and direct to within 0.005 eV.
The valence top lies at k = (0.400, 0.000, 0.500) in the calculated cell's axes, and is 90% Cl p and 10% Xe p. Its inverse masses along x, y and z are 0.49, 0.05 and 0.02 per electron mass.
The conduction bottom lies at k = (0.400, 0.000, 0.000) in the calculated cell's axes, and is 86% Cl p and 12% Cl s. Its inverse masses along x, y and z are 1.41, 0.01 and 0.01 per electron mass.
The relaxation and the bands in r²SCAN+rVV10 took 8033 s on 16 CPU cores (AMD EPYC).
In our DFT code, on that code's own k-mesh, r²SCAN without rVV10 gives a gap of 2.38 eV and the hybrid with 38.6% exact exchange 5.85 eV. That share is 1/ε∞, with ε∞ = 2.59 from r²SCAN's linear response for S2, since this one's own ε∞ wasn't calculated. Adding the shift gives 6.02 eV.

S2, an ordered state, has 36 atoms in the cell that was calculated.
Its relaxation, from the learned potential's structure, with the volume in Å³/atom, the pressure in GPa, the largest force in eV/Å and the energy in meV/atom above the last step's:
36.505 +0.02 0.198 +3.10
35.780 +0.15 0.202 +2.46
35.519 +0.10 0.113 +1.04
35.382 +0.02 0.219 +0.92
35.403 +0.05 0.150 +0.75
35.471 -0.05 0.144 +0.92
35.549 +0.01 0.206 +0.52
35.524 +0.03 0.174 +0.48
35.435 +0.05 0.111 +0.40
35.454 +0.01 0.285 +0.43
35.507 +0.05 0.095 +0.33
35.491 +0.02 0.182 +0.23
35.450 +0.03 0.120 +0.19
35.442 +0.06 0.087 +0.17
35.464 +0.03 0.086 +0.12
35.464 +0.03 0.156 +0.16
35.424 +0.04 0.050 +0.08
35.431 +0.04 0.081 +0.06
35.436 +0.05 0.079 +0.03
35.440 +0.03 0.068 +0.02
35.432 +0.04 0.049 0.00
The relaxation didn't finish. Its last structure:
P1; a 5.216, b 13.899, c 18.070, α 99.3, β 93.4, γ 98.0
Be 0.676 0.515 0.511
Be 0.173 0.516 0.512
Xe 0.953 0.846 0.605
Xe 0.937 0.079 0.148
Xe 0.457 0.076 0.727
Xe 0.852 0.187 0.418
Xe 0.945 0.380 0.113
Xe 0.428 0.477 0.750
Xe 0.463 0.564 0.274
Xe 0.401 0.950 0.286
Xe 0.893 0.965 0.881
Xe 0.365 0.852 0.036
Cl 0.387 0.408 0.526
Cl 0.893 0.475 0.425
Cl 0.955 0.557 0.598
Cl 0.461 0.624 0.497
Cl 0.546 0.975 0.518
Cl 0.260 0.050 0.494
Cl 0.394 0.461 0.972
Cl 0.534 0.580 0.049
Cl 0.550 0.199 0.945
Cl 0.827 0.334 0.826
Cl 0.067 0.691 0.194
Cl 0.503 0.758 0.716
Cl 0.805 0.693 0.895
Cl 0.797 0.763 0.153
Cl 0.123 0.273 0.866
Cl 0.346 0.161 0.029
Cl 0.215 0.740 0.784
Cl 0.017 0.590 0.918
Cl 0.090 0.742 0.403
Cl 0.815 0.818 0.374
Cl 0.051 0.216 0.647
Cl 0.772 0.293 0.621
Cl 0.561 0.298 0.238
Cl 0.294 0.277 0.312
Be has 4 Cl at 2.02–2.04 Å; Cl–Cl contacts of 2.00–2.01 Å.
By those neighbours, the Be polyhedra share edges with one another and form chains; no two Xe share an anion. All the bonds between cations and anions together form isolated groups and chains.

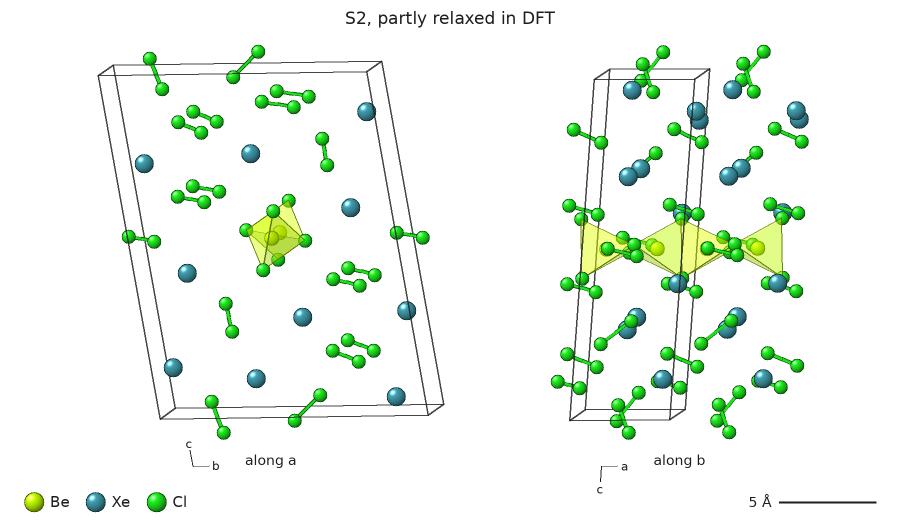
S2, partly relaxed in DFT, seen along a (left) and along b (right), with its conventional cell outlined. Polyhedra are drawn round Be.

Volume 35.43 Å³/atom. Energy 0.0 meV/atom above DFT's lowest, where the learned potential had 0.0 above its own lowest of these.
On the final k-mesh, 5×2×2, the largest force is 0.051 eV/Å.
The gap is 2.91 eV, and the smallest direct one 2.96 eV.
The valence top lies at k = (0.400, 0.000, 0.500) in the calculated cell's axes, and is 89% Cl p and 11% Xe p. Its inverse masses along x, y and z are 0.10, 0.06 and 0.02 per electron mass.
The conduction bottom lies at k = (0.000, 0.500, 0.500) in the calculated cell's axes, and is 86% Cl p, 8% Cl s and 4% Xe p. Its inverse masses along x, y and z are 0.04, 0.01 and 0.01 per electron mass.
The relaxation and the bands in r²SCAN+rVV10 took 8928 s on 16 CPU cores (Intel(R) Xeon(R) Processor).
In our DFT code, on that code's own k-mesh, r²SCAN without rVV10 gives a gap of 2.92 eV and the hybrid with 38.6% exact exchange 6.44 eV. That share is 1/ε∞, with ε∞ = 2.59 from r²SCAN's linear response for this state. Adding the shift gives 6.44 eV.
The density of states per eV and atom, smeared by 0.1 eV, against the energy in eV from the valence top. An orbital's share counts only what lies in the atoms' spheres. Energies with no states are left out. Columns: total, Cl s, Cl p, Xe p, Xe d.
-5.8: 0.02 0.00 0.01 0.00 0.00
-5.6: 0.28 0.01 0.11 0.00 0.00
-5.4: 0.84 0.03 0.33 0.01 0.00
-5.2: 1.34 0.05 0.53 0.01 0.00
-5.0: 0.36 0.01 0.14 0.00 0.00
-4.8: 0.34 0.01 0.10 0.00 0.00
-4.6: 0.17 0.01 0.05 0.00 0.00
-4.4: 0.04 0.00 0.01 0.00 0.00
-4.2: 0.10 0.00 0.03 0.00 0.00
-4.0: 0.23 0.00 0.07 0.00 0.00
-3.8: 0.29 0.00 0.10 0.01 0.00
-3.6: 0.90 0.00 0.31 0.03 0.00
-3.4: 1.53 0.00 0.54 0.05 0.00
-3.2: 1.50 0.00 0.55 0.04 0.00
-3.0: 1.04 0.00 0.39 0.02 0.00
-2.8: 0.65 0.00 0.25 0.02 0.00
-2.6: 0.32 0.00 0.12 0.01 0.00
-2.4: 0.40 0.00 0.14 0.02 0.00
-2.2: 0.52 0.00 0.13 0.12 0.00
-2.0: 1.08 0.00 0.13 0.48 0.00
-1.8: 1.28 0.00 0.12 0.65 0.00
-1.6: 1.74 0.00 0.15 0.95 0.00
-1.4: 2.19 0.00 0.17 1.24 0.00
-1.2: 1.97 0.00 0.15 1.16 0.00
-1.0: 0.83 0.00 0.06 0.50 0.00
-0.8: 0.45 0.00 0.16 0.06 0.00
-0.6: 1.15 0.00 0.46 0.07 0.00
-0.4: 1.52 0.00 0.64 0.08 0.00
-0.2: 1.77 0.00 0.77 0.07 0.00
0.0: 0.66 0.00 0.29 0.03 0.00
0.2: 0.03 0.00 0.01 0.00 0.00
2.8: 0.12 0.00 0.05 0.00 0.00
3.0: 0.81 0.03 0.35 0.02 0.00
3.2: 1.44 0.06 0.62 0.03 0.00
3.4: 0.40 0.02 0.18 0.00 0.00
3.6: 0.01 0.00 0.00 0.00 0.00
6.6: 0.02 0.00 0.00 0.00 0.00
6.8: 0.07 0.00 0.00 0.00 0.00
7.0: 0.20 0.01 0.01 0.00 0.00
7.2: 0.33 0.01 0.01 0.00 0.00
7.4: 0.36 0.01 0.01 0.01 0.01
7.6: 0.43 0.01 0.01 0.01 0.01
7.8: 0.55 0.01 0.01 0.01 0.02
8.0: 0.78 0.02 0.02 0.01 0.04
8.2: 0.90 0.01 0.02 0.02 0.05
8.4: 0.90 0.01 0.02 0.02 0.05
8.6: 0.89 0.01 0.03 0.02 0.06
8.8: 0.88 0.01 0.03 0.02 0.06
9.0: 0.95 0.01 0.03 0.02 0.07

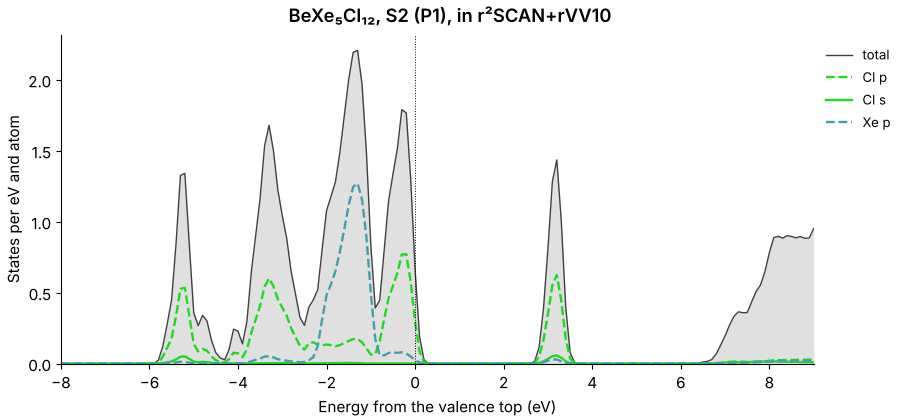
Density of states of S2, smeared by 0.1 eV. The gap on the k-mesh is 2.91 eV. The valence top has most weight on Cl p, and the conduction bottom on Cl p. No bands along a path were calculated for this cell of 36 atoms.

S305, an ordered state, has 36 atoms in the cell that was calculated.
Relaxed:
P1; a 5.029, b 16.411, c 17.731, α 66.0, β 82.5, γ 88.2
Be 0.183 0.513 0.446
Be 0.681 0.513 0.446
Xe 0.010 0.399 0.865
Xe 0.755 0.932 0.753
Xe 0.308 0.105 0.310
Xe 0.874 0.219 0.584
Xe 0.486 0.176 0.991
Xe 0.879 0.715 0.999
Xe 0.570 0.591 0.674
Xe 0.531 0.743 0.211
Xe 0.898 0.986 0.181
Xe 0.360 0.929 0.985
Cl 0.444 0.418 0.442
Cl 0.893 0.467 0.544
Cl 0.972 0.560 0.348
Cl 0.420 0.606 0.452
Cl 0.688 0.026 0.519
Cl 0.358 0.094 0.532
Cl 0.680 0.478 0.024
Cl 0.442 0.547 0.939
Cl 0.980 0.138 0.841
Cl 0.214 0.336 0.105
Cl 0.053 0.657 0.814
Cl 0.618 0.828 0.418
Cl 0.269 0.845 0.372
Cl 0.325 0.757 0.778
Cl 0.877 0.261 0.140
Cl 0.282 0.110 0.771
Cl 0.480 0.487 0.222
Cl 0.231 0.563 0.143
Cl 0.931 0.783 0.596
Cl 0.159 0.894 0.555
Cl 0.700 0.260 0.356
Cl 0.013 0.347 0.316
Cl 0.588 0.321 0.744
Cl 0.293 0.357 0.673
Be has 4 Cl at 2.01–2.02 Å; Cl–Cl contacts of 1.99–2.01 Å.
By those neighbours, the Be polyhedra share edges with one another and form chains; no two Xe share an anion. All the bonds between cations and anions together form isolated groups and chains.
Volume 36.80 Å³/atom. Energy +8.7 meV/atom above DFT's lowest, where the learned potential had +4.6 above its own lowest of these.
On the final k-mesh, 5×2×2, the largest force is 0.038 eV/Å.
The gap is 2.67 eV, and direct to within 0.005 eV.
The valence top lies at k = (0.000, 0.000, 0.000) in the calculated cell's axes, and is 96% Cl p and 4% Xe p. Its inverse masses along x, y and z are 0.13, 0.00 and 0.00 per electron mass.
The conduction bottom lies at k = (0.400, 0.000, 0.000) in the calculated cell's axes, and is 88% Cl p and 12% Cl s. Its inverse masses along x, y and z are 1.32, -0.01 and -0.01 per electron mass.
The relaxation and the bands in r²SCAN+rVV10 took 3295 s on 16 CPU cores (AMD EPYC).
In our DFT code, on that code's own k-mesh, r²SCAN without rVV10 gives a gap of 2.52 eV and the hybrid with 38.6% exact exchange 6.02 eV. That share is 1/ε∞, with ε∞ = 2.59 from r²SCAN's linear response for S2, since this one's own ε∞ wasn't calculated. Adding the shift gives 6.17 eV.

S322, an ordered state, has 36 atoms in the cell that was calculated.
Relaxed:
P1; a 5.063, b 15.830, c 17.042, α 104.0, β 94.6, γ 95.6
Be 0.569 0.546 0.491
Be 0.070 0.547 0.491
Xe 0.684 0.229 0.426
Xe 0.461 0.092 0.725
Xe 0.633 0.952 0.296
Xe 0.228 0.890 0.821
Xe 0.220 0.675 0.934
Xe 0.095 0.560 0.227
Xe 0.791 0.460 0.733
Xe 0.825 0.312 0.065
Xe 0.747 0.915 0.025
Xe 0.254 0.327 0.867
Cl 0.338 0.629 0.456
Cl 0.864 0.611 0.578
Cl 0.776 0.485 0.403
Cl 0.303 0.464 0.528
Cl 0.478 0.866 0.568
Cl 0.750 0.862 0.659
Cl 0.749 0.524 0.994
Cl 0.455 0.516 0.065
Cl 0.229 0.115 0.979
Cl 0.738 0.733 0.144
Cl 0.236 0.284 0.625
Cl 0.808 0.136 0.189
Cl 0.165 0.097 0.209
Cl 0.912 0.214 0.646
Cl 0.118 0.786 0.160
Cl 0.912 0.101 0.898
Cl 0.183 0.343 0.302
Cl 0.449 0.331 0.220
Cl 0.215 0.061 0.488
Cl 0.913 0.989 0.519
Cl 0.165 0.813 0.380
Cl 0.821 0.753 0.399
Cl 0.703 0.704 0.780
Cl 0.361 0.660 0.709
Be has 4 Cl at 2.01–2.02 Å; Cl–Cl contacts of 1.99–2.00 Å.
By those neighbours, the Be polyhedra share edges with one another and form chains; no two Xe share an anion. All the bonds between cations and anions together form isolated groups and chains.
Volume 36.43 Å³/atom. Energy +9.3 meV/atom above DFT's lowest, where the learned potential had +4.8 above its own lowest of these.
On the final k-mesh, 5×2×2, the largest force is 0.033 eV/Å.
The gap is 2.62 eV, and direct to within 0.005 eV.
The valence top lies at k = (0.400, 0.500, 0.500) in the calculated cell's axes, and is 96% Cl p and 4% Xe p. Its inverse masses along x, y and z are 0.26, 0.03 and 0.02 per electron mass.
The conduction bottom lies at k = (0.400, 0.500, 0.000) in the calculated cell's axes, and is 87% Cl p and 12% Cl s. Its inverse masses along x, y and z are 1.07, 0.01 and 0.01 per electron mass.
The relaxation and the bands in r²SCAN+rVV10 took 4527 s on 16 CPU cores (AMD EPYC).
In our DFT code, on that code's own k-mesh, r²SCAN without rVV10 gives a gap of 2.48 eV and the hybrid with 38.6% exact exchange 5.96 eV. That share is 1/ε∞, with ε∞ = 2.59 from r²SCAN's linear response for S2, since this one's own ε∞ wasn't calculated. Adding the shift gives 6.10 eV.

S4, an ordered state, has 36 atoms in the cell that was calculated.
Its relaxation, from the learned potential's structure, with the volume in Å³/atom, the pressure in GPa, the largest force in eV/Å and the energy in meV/atom above the last step's:
36.472 +0.02 0.208 +2.27
35.747 +0.14 0.208 +1.51
35.356 +0.05 0.341 +0.82
35.144 +0.05 0.166 +0.60
35.427 +0.04 0.101 +0.33
35.442 +0.03 0.108 +0.17
35.350 +0.04 0.082 +0.16
35.331 +0.04 0.140 +0.09
35.398 +0.06 0.106 +0.11
35.416 +0.03 0.064 +0.03
35.371 +0.04 0.058 +0.02
35.362 +0.05 0.030 0.00
Relaxed:
P1; a 5.127, b 15.147, c 16.907, α 77.4, β 83.8, γ 86.8
Be 0.716 0.502 0.504
Be 0.216 0.503 0.503
Xe 0.431 0.189 0.597
Xe 0.407 0.085 0.283
Xe 0.523 0.920 0.723
Xe 0.501 0.816 0.409
Xe 0.803 0.672 0.081
Xe 0.824 0.551 0.754
Xe 0.105 0.454 0.252
Xe 0.127 0.333 0.925
Xe 0.298 0.886 0.987
Xe 0.632 0.119 0.020
Cl 0.944 0.601 0.519
Cl 0.494 0.543 0.409
Cl 0.438 0.463 0.597
Cl 0.988 0.404 0.487
Cl 0.088 0.040 0.524
Cl 0.844 0.965 0.482
Cl 0.572 0.517 0.949
Cl 0.359 0.488 0.058
Cl 0.717 0.892 0.171
Cl 0.218 0.676 0.878
Cl 0.713 0.331 0.127
Cl 0.215 0.113 0.835
Cl 0.913 0.056 0.803
Cl 0.990 0.238 0.169
Cl 0.936 0.766 0.838
Cl 0.018 0.949 0.204
Cl 0.921 0.304 0.705
Cl 0.604 0.304 0.785
Cl 0.549 0.299 0.360
Cl 0.850 0.217 0.396
Cl 0.080 0.789 0.610
Cl 0.380 0.705 0.647
Cl 0.326 0.701 0.222
Cl 0.009 0.701 0.302
Be has 4 Cl at 2.02–2.03 Å; Cl–Cl contacts of 2.00–2.01 Å.
By those neighbours, the Be polyhedra share edges with one another and form chains; no two Xe share an anion. All the bonds between cations and anions together form isolated groups and chains.

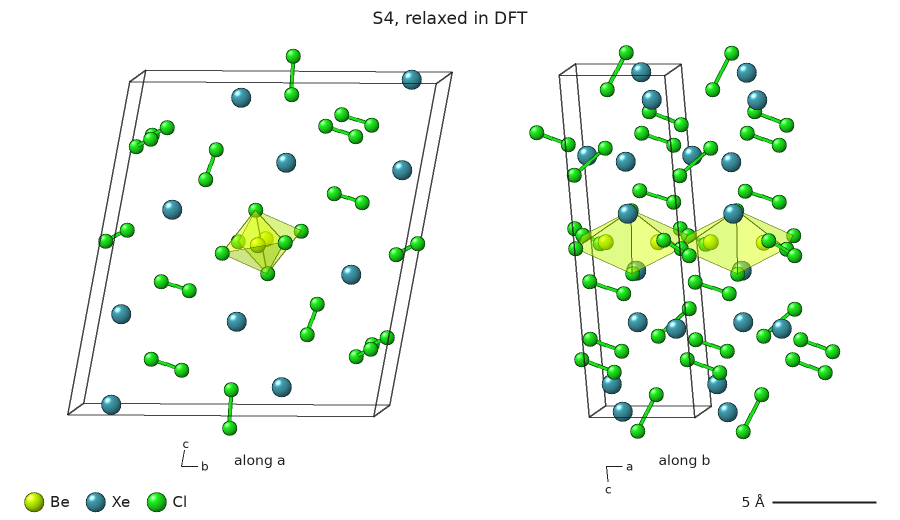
S4, relaxed in DFT, seen along a (left) and along b (right), with its conventional cell outlined. Polyhedra are drawn round Be.

Volume 35.36 Å³/atom. Energy +0.9 meV/atom above DFT's lowest, where the learned potential had +0.5 above its own lowest of these.
On the final k-mesh, 5×2×2, the largest force is 0.030 eV/Å.
The gap is 2.86 eV, and the smallest direct one 2.87 eV.
The valence top lies at k = (0.400, 0.000, 0.000) in the calculated cell's axes, and is 92% Cl p and 8% Xe p. Its inverse masses along x, y and z are 0.18, -0.01 and 0.05 per electron mass.
The conduction bottom lies at k = (0.200, 0.500, 0.500) in the calculated cell's axes, and is 83% Cl p, 8% Cl s and 8% Xe p. Its inverse masses along x, y and z are 0.02, 0.00 and 0.03 per electron mass.
The relaxation and the bands in r²SCAN+rVV10 took 4792 s on 16 CPU cores (Intel(R) Xeon(R) Processor @ 2.80GHz).
In our DFT code, on that code's own k-mesh, r²SCAN without rVV10 gives a gap of 2.90 eV and the hybrid with 38.6% exact exchange 6.43 eV. That share is 1/ε∞, with ε∞ = 2.59 from r²SCAN's linear response for S2, since this one's own ε∞ wasn't calculated. Adding the shift gives 6.39 eV.
The density of states per eV and atom, smeared by 0.1 eV, against the energy in eV from the valence top. An orbital's share counts only what lies in the atoms' spheres. Energies with no states are left out. Columns: total, Cl s, Cl p, Xe p, Xe d.
-5.8: 0.03 0.00 0.01 0.00 0.00
-5.6: 0.24 0.01 0.10 0.00 0.00
-5.4: 0.66 0.02 0.27 0.01 0.00
-5.2: 1.23 0.05 0.49 0.01 0.00
-5.0: 0.65 0.03 0.26 0.00 0.00
-4.8: 0.36 0.01 0.11 0.00 0.00
-4.6: 0.17 0.01 0.05 0.00 0.00
-4.4: 0.05 0.00 0.02 0.00 0.00
-4.2: 0.06 0.00 0.02 0.00 0.00
-4.0: 0.25 0.00 0.08 0.00 0.00
-3.8: 0.26 0.00 0.09 0.01 0.00
-3.6: 1.03 0.00 0.35 0.03 0.00
-3.4: 1.43 0.00 0.51 0.04 0.00
-3.2: 1.51 0.00 0.54 0.05 0.00
-3.0: 1.10 0.00 0.41 0.03 0.00
-2.8: 0.72 0.00 0.27 0.02 0.00
-2.6: 0.14 0.00 0.05 0.00 0.00
-2.4: 0.35 0.00 0.13 0.02 0.00
-2.2: 0.42 0.00 0.13 0.06 0.00
-2.0: 0.73 0.00 0.11 0.30 0.00
-1.8: 1.32 0.00 0.13 0.67 0.00
-1.6: 2.14 0.01 0.16 1.19 0.00
-1.4: 2.23 0.00 0.18 1.26 0.00
-1.2: 1.58 0.00 0.18 0.84 0.00
-1.0: 0.95 0.00 0.07 0.57 0.00
-0.8: 0.60 0.00 0.12 0.24 0.00
-0.6: 1.26 0.00 0.49 0.11 0.00
-0.4: 1.60 0.00 0.66 0.08 0.00
-0.2: 1.53 0.00 0.67 0.06 0.00
0.0: 0.90 0.00 0.40 0.03 0.00
0.2: 0.04 0.00 0.02 0.00 0.00
2.6: 0.01 0.00 0.00 0.00 0.00
2.8: 0.23 0.01 0.10 0.01 0.00
3.0: 0.74 0.03 0.31 0.02 0.00
3.2: 1.21 0.05 0.52 0.02 0.00
3.4: 0.56 0.02 0.25 0.01 0.00
3.6: 0.01 0.00 0.01 0.00 0.00
6.6: 0.01 0.00 0.00 0.00 0.00
6.8: 0.04 0.00 0.00 0.00 0.00
7.0: 0.15 0.01 0.01 0.00 0.00
7.2: 0.28 0.01 0.01 0.00 0.00
7.4: 0.41 0.01 0.02 0.01 0.00
7.6: 0.28 0.01 0.01 0.01 0.01
7.8: 0.52 0.01 0.02 0.01 0.01
8.0: 0.69 0.02 0.02 0.01 0.03
8.2: 0.89 0.02 0.03 0.02 0.04
8.4: 0.88 0.02 0.02 0.01 0.05
8.6: 0.99 0.01 0.03 0.02 0.06
8.8: 0.95 0.01 0.03 0.02 0.07
9.0: 0.96 0.01 0.03 0.02 0.07

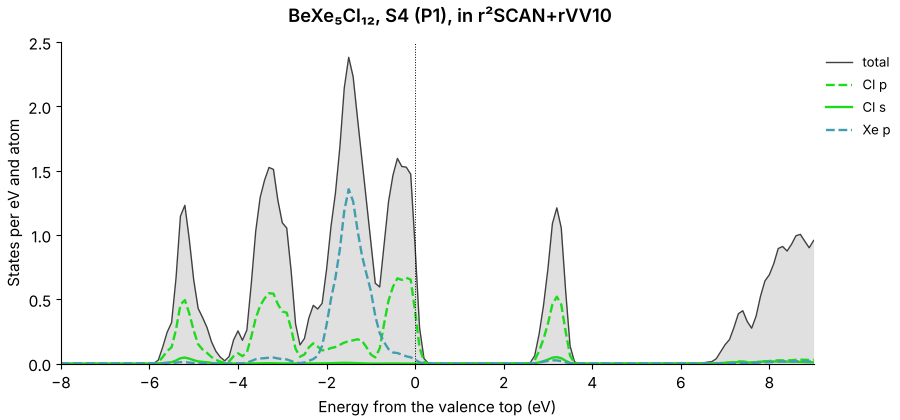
Density of states of S4, smeared by 0.1 eV. The gap on the k-mesh is 2.86 eV. The valence top has most weight on Cl p, and the conduction bottom on Cl p. No bands along a path were calculated for this cell of 36 atoms.

S42, an ordered state, has 36 atoms in the cell that was calculated.
Its relaxation, from the learned potential's structure, with the volume in Å³/atom, the pressure in GPa, the largest force in eV/Å and the energy in meV/atom above the last step's:
36.929 +0.03 0.219 +4.83
36.195 +0.14 0.227 +4.30
36.048 +0.08 0.162 +3.46
35.821 +0.01 0.272 +3.49
35.851 +0.04 0.176 +3.09
35.920 -0.04 0.341 +3.03
35.979 +0.01 0.265 +2.90
36.008 0.00 0.479 +2.90
35.916 +0.03 0.208 +2.66
35.901 +0.02 0.209 +2.56
35.903 -0.04 0.680 +2.76
35.943 +0.09 0.450 +2.81
35.866 0.00 0.301 +2.20
35.817 -0.01 0.408 +1.95
35.724 +0.02 0.355 +1.58
35.665 +0.01 0.361 +1.24
35.609 +0.04 0.343 +0.75
35.623 -0.04 0.427 +0.74
35.682 +0.08 0.275 +0.91
35.637 +0.03 0.273 +0.57
35.681 +0.03 0.439 +0.83
35.613 +0.06 0.296 +0.47
35.673 +0.05 0.240 +0.51
35.668 +0.04 0.307 +0.56
35.652 +0.01 0.215 +0.30
35.633 +0.09 0.341 +0.40
35.626 +0.04 0.087 +0.13
35.616 +0.06 0.138 +0.16
35.631 +0.05 0.057 +0.03
35.617 +0.04 0.093 +0.04
35.622 +0.04 0.026 0.00
Relaxed:
P1; a 5.210, b 14.843, c 17.394, α 73.1, β 85.1, γ 89.3
Be 0.065 0.539 0.484
Be 0.564 0.538 0.485
Xe 0.923 0.402 0.893
Xe 0.877 0.981 0.132
Xe 0.339 0.107 0.258
Xe 0.774 0.224 0.597
Xe 0.408 0.179 0.992
Xe 0.333 0.781 0.270
Xe 0.431 0.589 0.739
Xe 0.879 0.685 0.121
Xe 0.439 0.892 0.977
Xe 0.630 0.946 0.721
Cl 0.321 0.440 0.470
Cl 0.791 0.492 0.577
Cl 0.837 0.586 0.392
Cl 0.308 0.637 0.501
Cl 0.506 0.025 0.488
Cl 0.221 0.089 0.536
Cl 0.564 0.490 0.053
Cl 0.381 0.589 0.975
Cl 0.887 0.129 0.852
Cl 0.123 0.358 0.114
Cl 0.850 0.702 0.878
Cl 0.923 0.938 0.388
Cl 0.717 0.820 0.437
Cl 0.160 0.783 0.826
Cl 0.808 0.274 0.147
Cl 0.181 0.086 0.790
Cl 0.602 0.440 0.269
Cl 0.288 0.519 0.241
Cl 0.886 0.741 0.643
Cl 0.172 0.832 0.588
Cl 0.795 0.200 0.384
Cl 0.020 0.315 0.334
Cl 0.498 0.324 0.766
Cl 0.210 0.352 0.695
Be has 4 Cl at 2.03–2.04 Å; Cl–Cl contacts of 1.99–2.01 Å.
By those neighbours, the Be polyhedra share edges with one another and form chains; no two Xe share an anion. All the bonds between cations and anions together form isolated groups and chains.

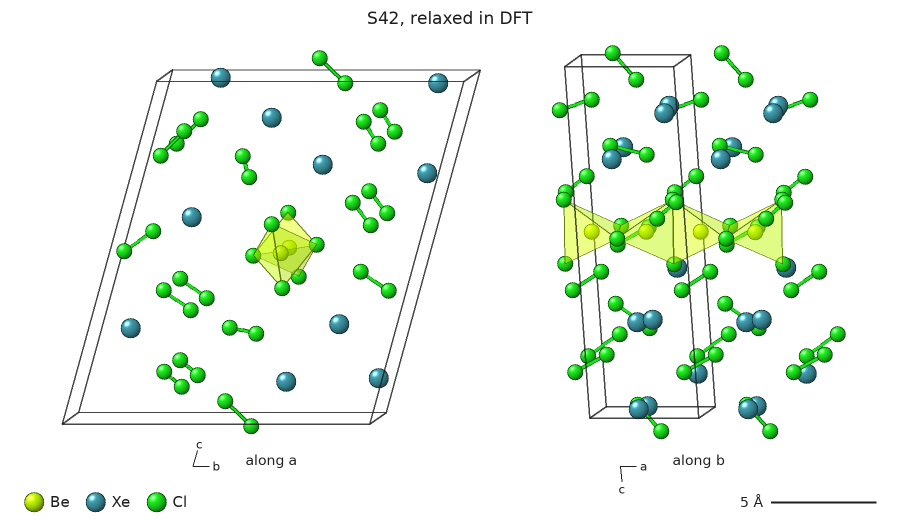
S42, relaxed in DFT, seen along a (left) and along b (right), with its conventional cell outlined. Polyhedra are drawn round Be.

Volume 35.62 Å³/atom. Energy +2.4 meV/atom above DFT's lowest, where the learned potential had +1.8 above its own lowest of these.
On the final k-mesh, 5×2×2, the largest force is 0.027 eV/Å.
The gap is 2.78 eV, and the smallest direct one 2.83 eV.
The valence top lies at k = (0.400, 0.500, 0.500) in the calculated cell's axes, and is 91% Cl p and 9% Xe p. Its inverse masses along x, y and z are 0.33, 0.02 and 0.01 per electron mass.
The conduction bottom lies at k = (0.000, 0.000, 0.500) in the calculated cell's axes, and is 90% Cl p and 9% Cl s. Its inverse masses along x, y and z are 0.04, 0.01 and 0.00 per electron mass.
The relaxation and the bands in r²SCAN+rVV10 took 8500 s on 16 CPU cores (Intel(R) Xeon(R) Processor @ 2.80GHz).
In our DFT code, on that code's own k-mesh, r²SCAN without rVV10 gives a gap of 2.81 eV and the hybrid with 38.6% exact exchange 6.43 eV. That share is 1/ε∞, with ε∞ = 2.59 from r²SCAN's linear response for S2, since this one's own ε∞ wasn't calculated. Adding the shift gives 6.39 eV.
The bands nearest the valence top, in eV from it:
Γ: -0.37 -0.34 -0.27 -0.26 -0.23 -0.15 -0.13 -0.11 2.78 2.94 2.96 3.05 3.08 3.19 3.27 3.28
X: -0.37 -0.34 -0.27 -0.26 -0.23 -0.15 -0.13 -0.11 2.78 2.93 2.97 3.05 3.07 3.19 3.27 3.28
Y: -0.17 -0.17 -0.14 -0.14 -0.12 -0.09 -0.05 0.02 2.84 2.94 2.98 3.00 3.10 3.15 3.15 3.19
Z: -0.37 -0.34 -0.26 -0.26 -0.23 -0.15 -0.13 -0.11 2.78 2.93 2.96 3.05 3.08 3.19 3.27 3.28
R_2: -0.19 -0.16 -0.15 -0.13 -0.11 -0.09 -0.05 0.03 2.84 2.94 2.98 3.00 3.10 3.15 3.15 3.19
T_2: -0.18 -0.17 -0.15 -0.13 -0.11 -0.09 -0.05 0.03 2.84 2.94 2.98 3.00 3.10 3.15 3.15 3.19
U_2: -0.37 -0.33 -0.27 -0.26 -0.23 -0.15 -0.14 -0.11 2.78 2.93 2.97 3.06 3.07 3.19 3.26 3.28
V_2: -0.18 -0.17 -0.15 -0.13 -0.12 -0.09 -0.05 0.03 2.84 2.94 2.98 3.00 3.10 3.15 3.15 3.19
0.2 of the way from Γ to X: -0.37 -0.34 -0.27 -0.26 -0.23 -0.15 -0.13 -0.11 2.78 2.93 2.96 3.05 3.08 3.19 3.27 3.28
0.4 of the way from Γ to X: -0.37 -0.34 -0.27 -0.26 -0.23 -0.15 -0.13 -0.11 2.78 2.93 2.96 3.05 3.08 3.19 3.27 3.28
0.6 of the way from Γ to X: -0.37 -0.34 -0.27 -0.26 -0.23 -0.15 -0.13 -0.11 2.78 2.93 2.97 3.05 3.08 3.19 3.27 3.28
0.8 of the way from Γ to X: -0.37 -0.34 -0.27 -0.26 -0.23 -0.15 -0.13 -0.11 2.78 2.93 2.97 3.05 3.07 3.19 3.27 3.28
0.2 of the way from Y to Γ: -0.22 -0.18 -0.16 -0.14 -0.13 -0.11 -0.07 0.00 2.83 2.94 2.98 3.01 3.09 3.16 3.17 3.20
0.4 of the way from Y to Γ: -0.27 -0.22 -0.20 -0.18 -0.15 -0.13 -0.12 -0.06 2.81 2.94 2.98 3.03 3.08 3.17 3.21 3.23
0.6 of the way from Y to Γ: -0.31 -0.28 -0.24 -0.21 -0.18 -0.14 -0.13 -0.11 2.79 2.94 2.97 3.05 3.07 3.18 3.24 3.26
0.8 of the way from Y to Γ: -0.35 -0.33 -0.26 -0.25 -0.22 -0.15 -0.13 -0.12 2.78 2.94 2.96 3.05 3.08 3.19 3.26 3.28
0.2 of the way from Γ to Z: -0.37 -0.34 -0.27 -0.26 -0.23 -0.15 -0.13 -0.11 2.78 2.93 2.96 3.05 3.08 3.19 3.27 3.28
0.4 of the way from Γ to Z: -0.37 -0.34 -0.27 -0.26 -0.23 -0.15 -0.13 -0.11 2.78 2.93 2.96 3.05 3.08 3.19 3.27 3.28
0.6 of the way from Γ to Z: -0.37 -0.34 -0.26 -0.26 -0.23 -0.15 -0.13 -0.11 2.78 2.93 2.96 3.05 3.08 3.19 3.27 3.28
0.8 of the way from Γ to Z: -0.37 -0.34 -0.26 -0.26 -0.23 -0.15 -0.13 -0.11 2.78 2.93 2.96 3.05 3.08 3.19 3.27 3.28
0.2 of the way from R_2 to Γ: -0.21 -0.19 -0.16 -0.14 -0.13 -0.10 -0.07 0.00 2.83 2.94 2.98 3.01 3.09 3.16 3.17 3.20
0.4 of the way from R_2 to Γ: -0.26 -0.23 -0.20 -0.20 -0.15 -0.13 -0.11 -0.06 2.81 2.94 2.98 3.03 3.08 3.17 3.21 3.23
0.6 of the way from R_2 to Γ: -0.31 -0.28 -0.24 -0.22 -0.18 -0.15 -0.13 -0.11 2.79 2.94 2.97 3.05 3.07 3.18 3.24 3.26
0.8 of the way from R_2 to Γ: -0.35 -0.32 -0.26 -0.25 -0.22 -0.15 -0.13 -0.12 2.78 2.94 2.96 3.05 3.08 3.19 3.26 3.28
0.2 of the way from Γ to T_2: -0.35 -0.32 -0.26 -0.25 -0.22 -0.15 -0.13 -0.12 2.78 2.94 2.96 3.05 3.08 3.19 3.26 3.28
0.4 of the way from Γ to T_2: -0.31 -0.28 -0.24 -0.22 -0.18 -0.15 -0.13 -0.11 2.79 2.94 2.97 3.05 3.08 3.18 3.24 3.26
0.6 of the way from Γ to T_2: -0.27 -0.22 -0.20 -0.20 -0.15 -0.13 -0.11 -0.06 2.81 2.94 2.98 3.03 3.08 3.17 3.21 3.23
0.8 of the way from Γ to T_2: -0.21 -0.19 -0.17 -0.14 -0.13 -0.10 -0.07 0.00 2.83 2.94 2.98 3.01 3.09 3.16 3.17 3.20
0.2 of the way from U_2 to Γ: -0.37 -0.34 -0.27 -0.26 -0.23 -0.15 -0.14 -0.11 2.78 2.93 2.97 3.06 3.07 3.19 3.27 3.28
0.4 of the way from U_2 to Γ: -0.37 -0.34 -0.27 -0.26 -0.23 -0.15 -0.14 -0.11 2.78 2.93 2.97 3.05 3.08 3.19 3.27 3.28
0.6 of the way from U_2 to Γ: -0.37 -0.34 -0.27 -0.26 -0.23 -0.15 -0.13 -0.11 2.78 2.93 2.96 3.05 3.08 3.19 3.27 3.28
0.8 of the way from U_2 to Γ: -0.37 -0.34 -0.27 -0.26 -0.23 -0.15 -0.13 -0.11 2.78 2.93 2.96 3.05 3.08 3.19 3.27 3.28
0.2 of the way from Γ to V_2: -0.35 -0.32 -0.26 -0.25 -0.22 -0.15 -0.13 -0.12 2.78 2.94 2.96 3.05 3.08 3.19 3.26 3.28
0.4 of the way from Γ to V_2: -0.31 -0.28 -0.24 -0.21 -0.19 -0.14 -0.13 -0.11 2.79 2.94 2.97 3.05 3.08 3.18 3.24 3.26
0.6 of the way from Γ to V_2: -0.27 -0.21 -0.21 -0.18 -0.15 -0.13 -0.12 -0.06 2.81 2.94 2.98 3.03 3.08 3.17 3.21 3.23
0.8 of the way from Γ to V_2: -0.20 -0.19 -0.17 -0.14 -0.14 -0.11 -0.07 0.00 2.83 2.94 2.98 3.01 3.09 3.16 3.17 3.20
The density of states per eV and atom, smeared by 0.1 eV, against the energy in eV from the valence top. An orbital's share counts only what lies in the atoms' spheres. Energies with no states are left out. Columns: total, Cl p, Xe p, Xe d.
-5.8: 0.15 0.06 0.00 0.00
-5.6: 0.42 0.17 0.00 0.00
-5.4: 0.85 0.34 0.00 0.00
-5.2: 0.90 0.36 0.01 0.00
-5.0: 0.46 0.18 0.00 0.00
-4.8: 0.27 0.08 0.00 0.00
-4.6: 0.27 0.08 0.00 0.00
-4.4: 0.06 0.02 0.00 0.00
-4.2: 0.04 0.01 0.00 0.00
-4.0: 0.29 0.09 0.00 0.00
-3.8: 0.44 0.15 0.01 0.00
-3.6: 0.98 0.34 0.02 0.00
-3.4: 1.30 0.47 0.03 0.00
-3.2: 1.48 0.55 0.03 0.00
-3.0: 1.11 0.42 0.02 0.00
-2.8: 0.61 0.24 0.01 0.00
-2.6: 0.27 0.10 0.01 0.00
-2.4: 0.24 0.08 0.02 0.00
-2.2: 0.59 0.14 0.14 0.00
-2.0: 0.97 0.13 0.42 0.00
-1.8: 1.33 0.14 0.65 0.00
-1.6: 1.77 0.16 0.92 0.00
-1.4: 1.73 0.16 0.94 0.00
-1.2: 1.50 0.14 0.83 0.00
-1.0: 1.40 0.14 0.78 0.00
-0.8: 1.18 0.23 0.48 0.00
-0.6: 1.17 0.44 0.14 0.00
-0.4: 1.55 0.65 0.09 0.00
-0.2: 1.67 0.73 0.07 0.00
0.0: 0.55 0.24 0.02 0.00
0.2: 0.02 0.01 0.00 0.00
2.6: 0.03 0.01 0.00 0.00
2.8: 0.37 0.16 0.00 0.00
3.0: 0.90 0.38 0.01 0.00
3.2: 1.01 0.45 0.02 0.00
3.4: 0.45 0.20 0.01 0.00
3.6: 0.02 0.01 0.00 0.00
6.6: 0.02 0.00 0.00 0.00
6.8: 0.06 0.00 0.00 0.00
7.0: 0.14 0.01 0.00 0.00
7.2: 0.27 0.01 0.00 0.00
7.4: 0.38 0.01 0.00 0.01
7.6: 0.41 0.01 0.01 0.01
7.8: 0.55 0.01 0.01 0.02
8.0: 0.74 0.02 0.01 0.03
8.2: 0.88 0.02 0.02 0.05
8.4: 0.84 0.02 0.02 0.05
8.6: 0.92 0.03 0.02 0.06
8.8: 1.01 0.03 0.02 0.07
9.0: 0.97 0.03 0.02 0.07
9.2: 1.08 0.03 0.02 0.08
9.4: 1.13 0.04 0.02 0.08
9.6: 1.13 0.04 0.02 0.09
9.8: 1.17 0.04 0.03 0.09
10.0: 1.17 0.04 0.03 0.09
10.2: 1.15 0.04 0.03 0.08
10.4: 1.11 0.04 0.03 0.08
10.6: 1.09 0.04 0.03 0.08
10.8: 1.16 0.05 0.03 0.09

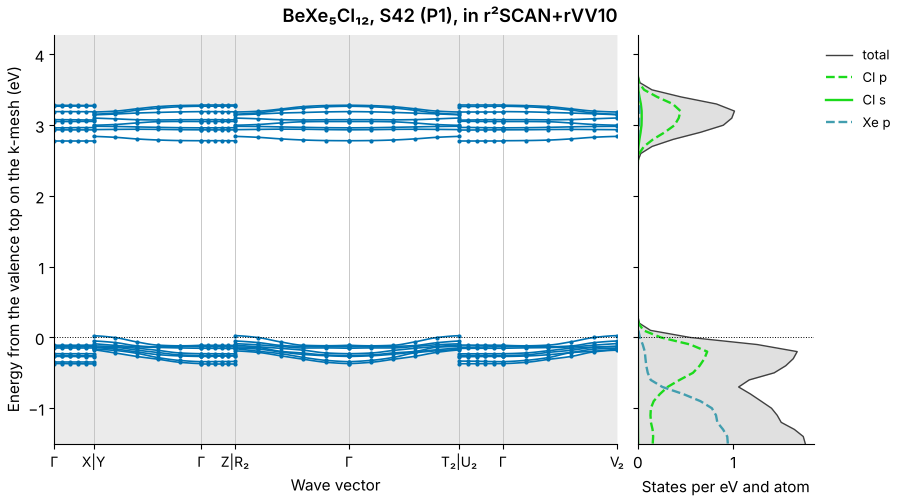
Bands and density of states of S42, in its cell of 36 atoms. The gap is 2.78 eV on the k-mesh, which misses an edge, and 2.75 eV along this path. On the mesh the valence top has most weight on Cl p, and the conduction bottom on Cl p. Dots are calculated levels and lines join them in order of energy; only 16 bands round the valence top were kept, and any others lie in the grey areas.

S459, an ordered state, has 36 atoms in the cell that was calculated.
Relaxed:
P-1; a 7.997, b 10.495, c 15.274, α 95.4, β 97.7, γ 95.7
Be 2i 0.110 0.505 0.571
Xe 2i 0.287 0.701 0.895
Xe 2i 0.071 0.921 0.388
Xe 2i 0.773 0.543 0.912
Xe 2i 0.259 0.066 0.016
Xe 2i 0.437 0.185 0.540
Cl 2i 0.347 0.387 0.761
Cl 2i 0.330 0.024 0.760
Cl 2i 0.663 0.714 0.132
Cl 2i 0.297 0.829 0.190
Cl 2i 0.047 0.779 0.150
Cl 2i 0.010 0.540 0.308
Cl 2i 0.982 0.645 0.522
Cl 2i 0.679 0.135 0.324
Cl 2i 0.072 0.201 0.233
Cl 2i 0.742 0.470 0.653
Cl 2i 0.346 0.543 0.617
Cl 2i 0.682 0.814 0.727
Be has 4 Cl at 1.91–2.26 Å; Cl–Cl contacts of 2.00–2.03 Å.
By those neighbours, the Be polyhedra share edges with one another and form isolated groups; no two Xe share an anion. All the bonds between cations and anions together form isolated groups.
Volume 34.90 Å³/atom. Energy +14.0 meV/atom above DFT's lowest, where the learned potential had +20.4 above its own lowest of these.
On the final k-mesh, 3×3×2, the largest force is 0.023 eV/Å.
The gap is 2.30 eV, and direct to within 0.005 eV.
The valence top lies at k = (0.000, 0.000, 0.000) in the calculated cell's axes, and is 94% Cl p and 6% Xe p. Its inverse masses along x, y and z are -0.02, 0.03 and 0.05 per electron mass.
The conduction bottom lies at k = (0.333, 0.000, 0.500) in the calculated cell's axes, and is 90% Cl p and 9% Cl s. Its inverse masses along x, y and z are 0.46, 0.02 and 0.04 per electron mass.
The relaxation and the bands in r²SCAN+rVV10 took 5988 s on 16 CPU cores (Intel(R) Xeon(R) Processor @ 2.80GHz).
In our DFT code, on that code's own k-mesh, r²SCAN without rVV10 gives a gap of 2.24 eV and the hybrid with 38.6% exact exchange 5.71 eV. That share is 1/ε∞, with ε∞ = 2.59 from r²SCAN's linear response for S2, since this one's own ε∞ wasn't calculated. Adding the shift gives 5.77 eV.

S5, an ordered state, has 36 atoms in the cell that was calculated.
Its relaxation, from the learned potential's structure, with the volume in Å³/atom, the pressure in GPa, the largest force in eV/Å and the energy in meV/atom above the last step's:
36.752 +0.02 0.193 +2.62
36.022 +0.14 0.194 +1.96
35.778 +0.11 0.119 +0.98
35.532 +0.02 0.272 +1.07
35.610 +0.01 0.119 +0.69
35.663 -0.01 0.122 +0.43
35.721 +0.03 0.105 +0.33
35.746 +0.06 0.074 +0.27
35.731 +0.03 0.084 +0.19
35.737 +0.04 0.064 +0.15
35.773 +0.02 0.101 +0.10
35.793 +0.06 0.068 +0.07
35.781 +0.04 0.107 +0.05
35.762 +0.04 0.049 +0.03
35.774 +0.04 0.067 +0.02
35.778 +0.04 0.018 0.00
Relaxed:
P1; a 5.122, b 14.284, c 17.964, α 100.9, β 92.6, γ 92.0
Be 0.749 0.500 0.497
Be 0.247 0.499 0.497
Xe 0.956 0.179 0.407
Xe 0.987 0.947 0.850
Xe 0.663 0.922 0.285
Xe 0.079 0.824 0.594
Xe 0.944 0.657 0.902
Xe 0.419 0.541 0.254
Xe 0.546 0.455 0.736
Xe 0.027 0.271 0.837
Xe 0.140 0.059 0.153
Xe 0.570 0.157 0.987
Cl 0.505 0.605 0.483
Cl 0.017 0.540 0.585
Cl 0.979 0.459 0.409
Cl 0.491 0.395 0.511
Cl 0.367 0.034 0.474
Cl 0.649 0.959 0.512
Cl 0.531 0.549 0.039
Cl 0.375 0.449 0.953
Cl 0.613 0.840 0.064
Cl 0.854 0.677 0.176
Cl 0.555 0.027 0.733
Cl 0.716 0.286 0.230
Cl 0.124 0.317 0.116
Cl 0.287 0.084 0.673
Cl 0.150 0.748 0.138
Cl 0.395 0.878 0.981
Cl 0.422 0.285 0.300
Cl 0.893 0.417 0.089
Cl 0.053 0.290 0.617
Cl 0.735 0.207 0.623
Cl 0.225 0.787 0.362
Cl 0.918 0.711 0.387
Cl 0.348 0.714 0.771
Cl 0.638 0.731 0.703
Be has 4 Cl at 2.02–2.03 Å; Cl–Cl contacts of 2.00–2.01 Å.
By those neighbours, the Be polyhedra share edges with one another and form chains; no two Xe share an anion. All the bonds between cations and anions together form isolated groups and chains.

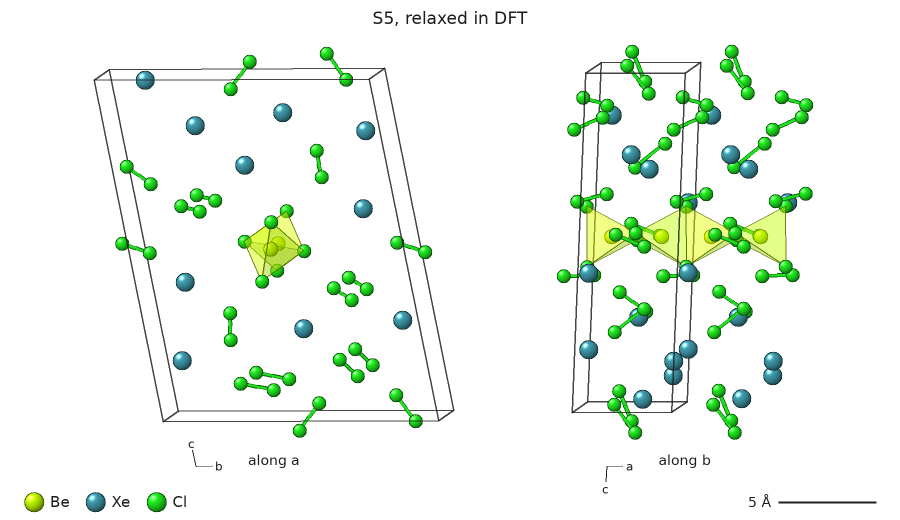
S5, relaxed in DFT, seen along a (left) and along b (right), with its conventional cell outlined. Polyhedra are drawn round Be.

Volume 35.78 Å³/atom. Energy +1.6 meV/atom above DFT's lowest, where the learned potential had +0.6 above its own lowest of these.
On the final k-mesh, 5×2×2, the largest force is 0.019 eV/Å.
The gap is 2.77 eV, and the smallest direct one 2.81 eV.
The valence top lies at k = (0.400, 0.000, 0.000) in the calculated cell's axes, and is 89% Cl p and 11% Xe p. Its inverse masses along x, y and z are 0.55, 0.02 and 0.01 per electron mass.
The conduction bottom lies at k = (0.000, 0.500, 0.000) in the calculated cell's axes, and is 88% Cl p and 9% Cl s. Its inverse masses along x, y and z are 0.08, 0.01 and 0.05 per electron mass.
The relaxation and the bands in r²SCAN+rVV10 took 7045 s on 16 CPU cores (Intel(R) Xeon(R) Processor).
In our DFT code, on that code's own k-mesh, r²SCAN without rVV10 gives a gap of 2.83 eV and the hybrid with 38.6% exact exchange 6.38 eV. That share is 1/ε∞, with ε∞ = 2.59 from r²SCAN's linear response for S2, since this one's own ε∞ wasn't calculated. Adding the shift gives 6.32 eV.
The density of states per eV and atom, smeared by 0.1 eV, against the energy in eV from the valence top. An orbital's share counts only what lies in the atoms' spheres. Energies with no states are left out. Columns: total, Cl s, Cl p, Xe p, Xe d.
-5.8: 0.04 0.00 0.01 0.00 0.00
-5.6: 0.39 0.01 0.15 0.00 0.00
-5.4: 0.75 0.03 0.30 0.01 0.00
-5.2: 1.27 0.05 0.51 0.01 0.00
-5.0: 0.38 0.02 0.15 0.00 0.00
-4.8: 0.32 0.01 0.10 0.00 0.00
-4.6: 0.19 0.01 0.06 0.00 0.00
-4.4: 0.06 0.00 0.02 0.00 0.00
-4.2: 0.05 0.00 0.02 0.00 0.00
-4.0: 0.25 0.00 0.08 0.00 0.00
-3.8: 0.27 0.00 0.09 0.01 0.00
-3.6: 1.00 0.00 0.35 0.03 0.00
-3.4: 1.53 0.00 0.55 0.04 0.00
-3.2: 1.48 0.00 0.54 0.04 0.00
-3.0: 1.12 0.00 0.42 0.03 0.00
-2.8: 0.65 0.00 0.25 0.01 0.00
-2.6: 0.17 0.00 0.06 0.00 0.00
-2.4: 0.39 0.00 0.14 0.02 0.00
-2.2: 0.44 0.00 0.12 0.10 0.00
-2.0: 0.96 0.00 0.12 0.44 0.00
-1.8: 1.35 0.00 0.14 0.67 0.00
-1.6: 1.72 0.00 0.14 0.94 0.00
-1.4: 2.16 0.00 0.17 1.22 0.00
-1.2: 1.97 0.00 0.18 1.10 0.00
-1.0: 0.97 0.00 0.09 0.55 0.00
-0.8: 0.52 0.00 0.14 0.15 0.00
-0.6: 1.04 0.00 0.42 0.07 0.00
-0.4: 1.84 0.00 0.77 0.10 0.00
-0.2: 1.74 0.00 0.75 0.07 0.00
0.0: 0.51 0.00 0.23 0.02 0.00
0.2: 0.02 0.00 0.01 0.00 0.00
2.6: 0.04 0.00 0.01 0.00 0.00
2.8: 0.32 0.01 0.13 0.00 0.00
3.0: 0.57 0.02 0.25 0.01 0.00
3.2: 1.47 0.06 0.64 0.03 0.00
3.4: 0.38 0.02 0.16 0.01 0.00
6.4: 0.01 0.00 0.00 0.00 0.00
6.6: 0.02 0.00 0.00 0.00 0.00
6.8: 0.06 0.00 0.00 0.00 0.00
7.0: 0.16 0.01 0.01 0.00 0.00
7.2: 0.30 0.01 0.01 0.00 0.00
7.4: 0.41 0.01 0.02 0.01 0.01
7.6: 0.42 0.01 0.01 0.01 0.01
7.8: 0.55 0.01 0.01 0.01 0.02
8.0: 0.79 0.02 0.02 0.01 0.04
8.2: 0.86 0.02 0.02 0.02 0.04
8.4: 0.82 0.01 0.02 0.02 0.05
8.6: 0.89 0.01 0.03 0.02 0.06
8.8: 0.92 0.01 0.03 0.02 0.06
9.0: 1.00 0.01 0.03 0.02 0.07

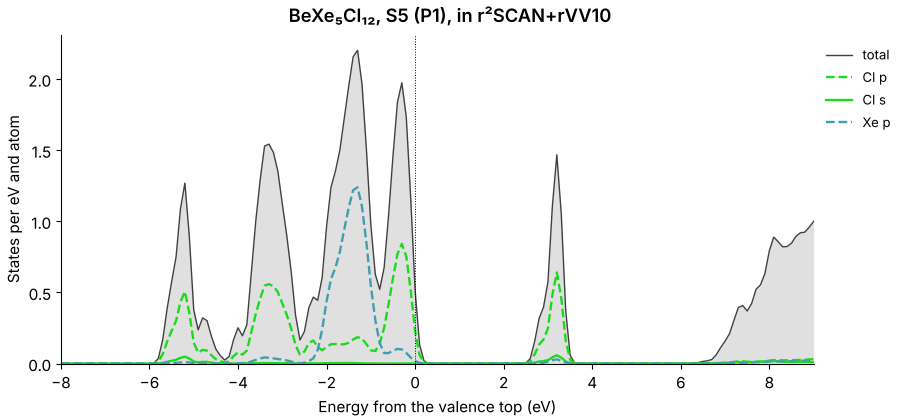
Density of states of S5, smeared by 0.1 eV. The gap on the k-mesh is 2.77 eV. The valence top has most weight on Cl p, and the conduction bottom on Cl p. No bands along a path were calculated for this cell of 36 atoms.

S6, an ordered state, has 36 atoms in the cell that was calculated.
Its relaxation, from the learned potential's structure, with the volume in Å³/atom, the pressure in GPa, the largest force in eV/Å and the energy in meV/atom above the last step's:
36.669 +0.03 0.206 +2.26
35.941 +0.14 0.209 +1.59
35.659 +0.07 0.300 +0.58
35.434 +0.06 0.227 +0.64
35.581 +0.05 0.157 +0.40
35.655 +0.03 0.088 +0.11
35.616 +0.05 0.045 +0.05
35.603 +0.05 0.047 +0.02
35.627 +0.04 0.017 0.00
Relaxed:
P1; a 5.150, b 14.594, c 17.733, α 105.2, β 93.7, γ 91.0
Be 0.622 0.490 0.505
Be 0.123 0.490 0.506
Xe 0.561 0.995 0.496
Xe 0.391 0.078 0.735
Xe 0.711 0.906 0.265
Xe 0.873 0.813 0.618
Xe 0.150 0.632 0.915
Xe 0.363 0.551 0.270
Xe 0.922 0.249 0.623
Xe 0.963 0.331 0.099
Xe 0.706 0.856 0.020
Xe 0.423 0.114 0.990
Cl 0.376 0.596 0.500
Cl 0.894 0.524 0.598
Cl 0.851 0.456 0.414
Cl 0.369 0.385 0.511
Cl 0.792 0.187 0.382
Cl 0.109 0.122 0.411
Cl 0.622 0.467 0.966
Cl 0.472 0.508 0.070
Cl 0.183 0.877 0.839
Cl 0.908 0.657 0.130
Cl 0.179 0.326 0.893
Cl 0.948 0.099 0.164
Cl 0.268 0.032 0.184
Cl 0.860 0.242 0.853
Cl 0.224 0.745 0.158
Cl 0.883 0.963 0.845
Cl 0.334 0.282 0.307
Cl 0.575 0.292 0.225
Cl 0.714 0.473 0.790
Cl 0.400 0.402 0.728
Cl 0.147 0.803 0.415
Cl 0.839 0.713 0.379
Cl 0.618 0.727 0.790
Cl 0.345 0.650 0.713
Be has 4 Cl at 2.02–2.04 Å; Xe has 0 or 7 Cl at 3.24–3.88 Å (uncounted ones from 3.40); Cl–Cl contacts of 1.99–2.01 Å.
By those neighbours, the Be polyhedra share edges with one another and form chains; the Xe polyhedra share edges with one another and form isolated groups and chains. All the bonds between cations and anions together form isolated groups and chains.

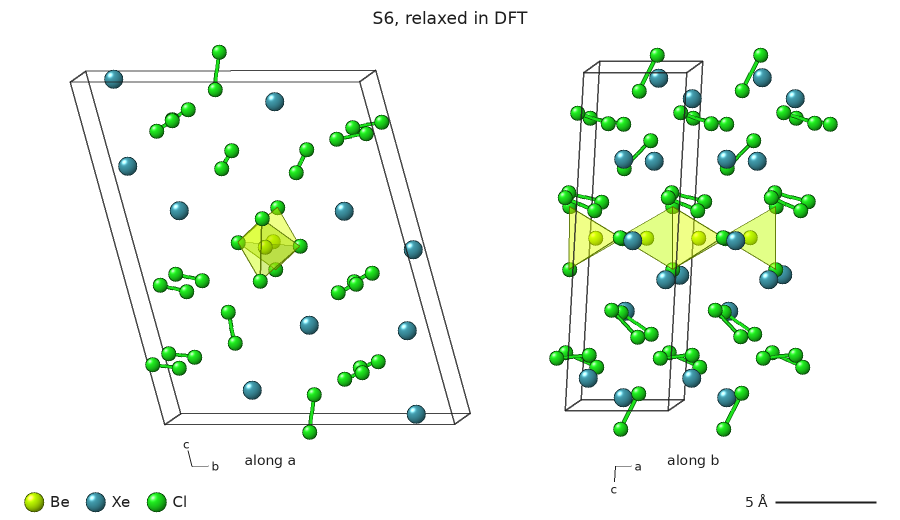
S6, relaxed in DFT, seen along a (left) and along b (right), with its conventional cell outlined. Polyhedra are drawn round Be.

Volume 35.63 Å³/atom. Energy +1.8 meV/atom above DFT's lowest, where the learned potential had +0.7 above its own lowest of these.
On the final k-mesh, 5×2×2, the largest force is 0.017 eV/Å.
The gap is 2.84 eV, and the smallest direct one 2.85 eV.
The valence top lies at k = (0.400, 0.000, 0.500) in the calculated cell's axes, and is 91% Cl p and 8% Xe p. Its inverse masses along x, y and z are 0.52, 0.02 and 0.01 per electron mass.
The conduction bottom lies at k = (0.200, 0.500, 0.500) in the calculated cell's axes, and is 87% Cl p, 9% Cl s and 3% Xe p. Its inverse masses along x, y and z are 0.04, 0.02 and 0.06 per electron mass.
The relaxation and the bands in r²SCAN+rVV10 took 3149 s on 16 CPU cores (Intel(R) Xeon(R) Processor).
In our DFT code, on that code's own k-mesh, r²SCAN without rVV10 gives a gap of 2.90 eV and the hybrid with 38.6% exact exchange 6.45 eV. That share is 1/ε∞, with ε∞ = 2.59 from r²SCAN's linear response for S2, since this one's own ε∞ wasn't calculated. Adding the shift gives 6.39 eV.
The density of states per eV and atom, smeared by 0.1 eV, against the energy in eV from the valence top. An orbital's share counts only what lies in the atoms' spheres. Energies with no states are left out. Columns: total, Cl s, Cl p, Xe p, Xe d.
-5.8: 0.07 0.00 0.03 0.00 0.00
-5.6: 0.38 0.01 0.15 0.00 0.00
-5.4: 0.89 0.03 0.36 0.01 0.00
-5.2: 1.09 0.04 0.44 0.01 0.00
-5.0: 0.44 0.02 0.17 0.00 0.00
-4.8: 0.34 0.01 0.10 0.00 0.00
-4.6: 0.14 0.00 0.04 0.00 0.00
-4.4: 0.04 0.00 0.01 0.00 0.00
-4.2: 0.10 0.00 0.03 0.00 0.00
-4.0: 0.28 0.00 0.09 0.00 0.00
-3.8: 0.51 0.00 0.17 0.01 0.00
-3.6: 0.83 0.00 0.29 0.02 0.00
-3.4: 1.46 0.00 0.52 0.04 0.00
-3.2: 1.59 0.00 0.58 0.05 0.00
-3.0: 1.11 0.00 0.42 0.03 0.00
-2.8: 0.51 0.00 0.20 0.01 0.00
-2.6: 0.19 0.00 0.07 0.00 0.00
-2.4: 0.41 0.00 0.14 0.03 0.00
-2.2: 0.54 0.00 0.11 0.18 0.00
-2.0: 0.96 0.00 0.12 0.43 0.00
-1.8: 1.42 0.00 0.15 0.69 0.00
-1.6: 1.71 0.00 0.14 0.93 0.00
-1.4: 2.11 0.00 0.18 1.17 0.00
-1.2: 1.76 0.00 0.14 1.02 0.00
-1.0: 0.95 0.00 0.07 0.57 0.00
-0.8: 0.64 0.00 0.17 0.17 0.00
-0.6: 1.23 0.00 0.49 0.09 0.00
-0.4: 1.80 0.00 0.76 0.08 0.00
-0.2: 1.49 0.00 0.65 0.06 0.00
0.0: 0.54 0.00 0.24 0.02 0.00
0.2: 0.02 0.00 0.01 0.00 0.00
2.6: 0.01 0.00 0.01 0.00 0.00
2.8: 0.26 0.01 0.11 0.00 0.00
3.0: 1.01 0.04 0.43 0.02 0.00
3.2: 1.21 0.05 0.52 0.02 0.00
3.4: 0.28 0.01 0.12 0.00 0.00
3.6: 0.01 0.00 0.00 0.00 0.00
6.4: 0.01 0.00 0.00 0.00 0.00
6.6: 0.02 0.00 0.00 0.00 0.00
6.8: 0.07 0.00 0.00 0.00 0.00
7.0: 0.18 0.01 0.01 0.00 0.00
7.2: 0.34 0.01 0.01 0.00 0.00
7.4: 0.37 0.01 0.01 0.01 0.01
7.6: 0.37 0.01 0.01 0.01 0.01
7.8: 0.66 0.02 0.02 0.01 0.03
8.0: 0.81 0.02 0.02 0.01 0.04
8.2: 0.81 0.01 0.02 0.02 0.04
8.4: 0.84 0.01 0.02 0.02 0.05
8.6: 0.84 0.01 0.02 0.02 0.06
8.8: 0.92 0.01 0.03 0.02 0.07
9.0: 1.07 0.01 0.03 0.02 0.08

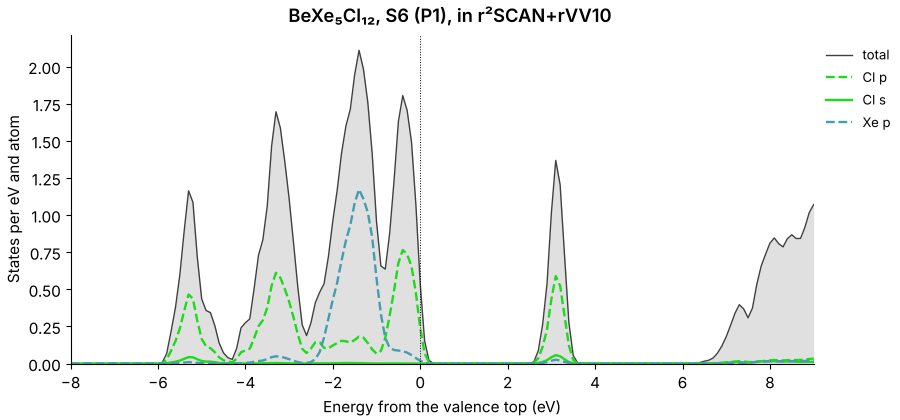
Density of states of S6, smeared by 0.1 eV. The gap on the k-mesh is 2.84 eV. The valence top has most weight on Cl p, and the conduction bottom on Cl p. No bands along a path were calculated for this cell of 36 atoms.

S61, an ordered state, has 36 atoms in the cell that was calculated.
Relaxed:
P1; a 5.136, b 14.705, c 17.951, α 74.6, β 83.2, γ 84.0
Be 0.169 0.504 0.485
Be 0.666 0.502 0.485
Xe 0.948 0.376 0.883
Xe 0.512 0.936 0.711
Xe 0.388 0.086 0.259
Xe 0.915 0.178 0.594
Xe 0.454 0.169 0.005
Xe 0.499 0.462 0.247
Xe 0.405 0.570 0.727
Xe 0.982 0.665 0.093
Xe 0.949 0.958 0.122
Xe 0.482 0.875 0.959
Cl 0.450 0.399 0.476
Cl 0.892 0.467 0.575
Cl 0.944 0.539 0.394
Cl 0.385 0.607 0.493
Cl 0.689 0.973 0.467
Cl 0.371 0.056 0.489
Cl 0.540 0.484 0.038
Cl 0.367 0.542 0.941
Cl 0.902 0.037 0.855
Cl 0.097 0.350 0.118
Cl 0.799 0.676 0.864
Cl 0.161 0.857 0.413
Cl 0.907 0.798 0.367
Cl 0.079 0.768 0.829
Cl 0.822 0.257 0.159
Cl 0.186 0.127 0.822
Cl 0.597 0.701 0.287
Cl 0.382 0.796 0.212
Cl 0.868 0.741 0.604
Cl 0.154 0.819 0.612
Cl 0.757 0.215 0.382
Cl 0.061 0.295 0.347
Cl 0.576 0.285 0.760
Cl 0.317 0.333 0.681
Be has 4 Cl at 2.02–2.03 Å; Cl–Cl contacts of 1.99–2.01 Å.
By those neighbours, the Be polyhedra share edges with one another and form chains; no two Xe share an anion. All the bonds between cations and anions together form isolated groups and chains.
Volume 35.95 Å³/atom. Energy +4.4 meV/atom above DFT's lowest, where the learned potential had +2.1 above its own lowest of these.
On the final k-mesh, 5×2×2, the largest force is 0.038 eV/Å.
The gap is 2.86 eV, and the smallest direct one 2.88 eV.
The valence top lies at k = (0.400, 0.500, 0.500) in the calculated cell's axes, and is 96% Cl p and 4% Xe p. Its inverse masses along x, y and z are 0.09, 0.06 and 0.01 per electron mass.
The conduction bottom lies at k = (0.000, 0.000, 0.500) in the calculated cell's axes, and is 88% Cl p and 9% Cl s. Its inverse masses along x, y and z are 0.01, 0.00 and 0.00 per electron mass.
The relaxation and the bands in r²SCAN+rVV10 took 5049 s on 16 CPU cores (AMD EPYC).
In our DFT code, on that code's own k-mesh, r²SCAN without rVV10 gives a gap of 2.89 eV and the hybrid with 38.6% exact exchange 6.49 eV. That share is 1/ε∞, with ε∞ = 2.59 from r²SCAN's linear response for S2, since this one's own ε∞ wasn't calculated. Adding the shift gives 6.46 eV.

S7, an ordered state, has 36 atoms in the cell that was calculated.
Its relaxation, from the learned potential's structure, with the volume in Å³/atom, the pressure in GPa, the largest force in eV/Å and the energy in meV/atom above the last step's:
36.732 +0.02 0.227 +2.91
36.002 +0.14 0.235 +2.31
35.714 +0.10 0.098 +0.89
35.583 +0.03 0.198 +0.82
35.691 +0.01 0.132 +0.46
35.706 -0.01 0.200 +0.48
35.736 +0.04 0.086 +0.25
35.725 +0.03 0.260 +0.38
35.682 +0.04 0.096 +0.15
35.673 +0.03 0.233 +0.24
35.689 +0.04 0.063 +0.08
35.701 +0.04 0.166 +0.12
35.692 +0.04 0.062 +0.04
35.677 +0.04 0.090 +0.05
35.678 +0.04 0.051 +0.01
35.644 +0.05 0.090 +0.03
35.649 +0.04 0.073 0.00
The relaxation didn't finish. Its last structure:
P1; a 5.202, b 14.318, c 17.805, α 75.9, β 88.4, γ 86.1
Be 0.192 0.517 0.481
Be 0.693 0.517 0.481
Xe 0.934 0.833 0.381
Xe 0.072 0.079 0.863
Xe 0.400 0.076 0.288
Xe 0.898 0.196 0.597
Xe 0.047 0.383 0.881
Xe 0.497 0.465 0.247
Xe 0.470 0.572 0.715
Xe 0.604 0.942 0.727
Xe 0.057 0.964 0.126
Xe 0.610 0.857 0.976
Cl 0.462 0.409 0.475
Cl 0.940 0.481 0.571
Cl 0.945 0.552 0.391
Cl 0.423 0.623 0.488
Cl 0.614 0.971 0.501
Cl 0.341 0.069 0.520
Cl 0.560 0.466 0.018
Cl 0.443 0.582 0.936
Cl 0.387 0.206 0.055
Cl 0.097 0.331 0.172
Cl 0.886 0.686 0.852
Cl 0.410 0.736 0.274
Cl 0.159 0.683 0.098
Cl 0.187 0.767 0.815
Cl 0.795 0.280 0.129
Cl 0.621 0.158 0.979
Cl 0.721 0.724 0.207
Cl 0.932 0.587 0.073
Cl 0.902 0.738 0.621
Cl 0.198 0.821 0.585
Cl 0.795 0.213 0.365
Cl 0.068 0.295 0.384
Cl 0.632 0.304 0.765
Cl 0.335 0.293 0.699
Be has 4 Cl at 2.03–2.04 Å; Cl–Cl contacts of 2.00–2.02 Å.
By those neighbours, the Be polyhedra share edges with one another and form chains; no two Xe share an anion. All the bonds between cations and anions together form isolated groups and chains.

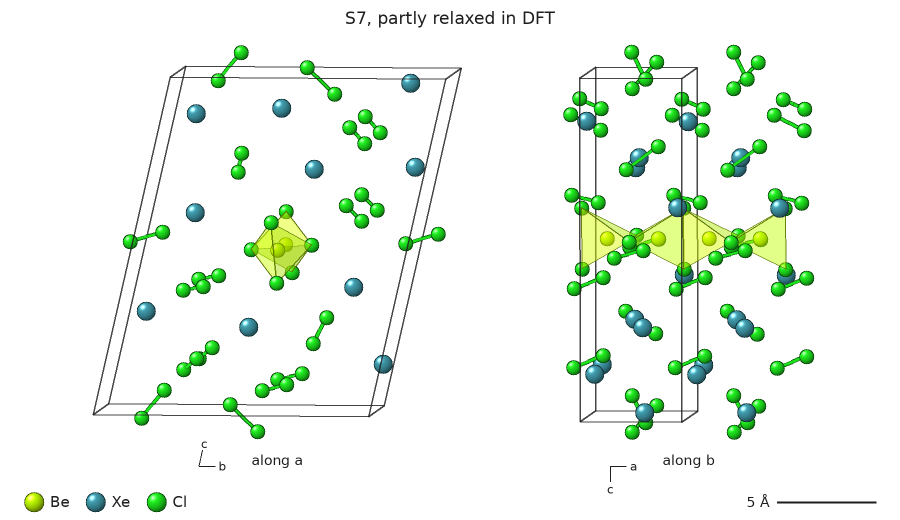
S7, partly relaxed in DFT, seen along a (left) and along b (right), with its conventional cell outlined. Polyhedra are drawn round Be.

Volume 35.65 Å³/atom. Energy +1.1 meV/atom above DFT's lowest, where the learned potential had +0.7 above its own lowest of these.
On the final k-mesh, 5×2×2, the largest force is 0.074 eV/Å.
The gap is 2.89 eV, and the smallest direct one 2.89 eV.
The valence top lies at k = (0.400, 0.000, 0.000) in the calculated cell's axes, and is 93% Cl p and 7% Xe p. Its inverse masses along x, y and z are 0.21, 0.03 and 0.02 per electron mass.
The conduction bottom lies at k = (0.200, 0.500, 0.000) in the calculated cell's axes, and is 87% Cl p and 10% Cl s. Its inverse masses along x, y and z are 0.03, 0.06 and 0.00 per electron mass.
The relaxation and the bands in r²SCAN+rVV10 took 4722 s on 16 CPU cores (AMD EPYC).
In our DFT code, on that code's own k-mesh, r²SCAN without rVV10 gives a gap of 2.92 eV and the hybrid with 38.6% exact exchange 6.41 eV. That share is 1/ε∞, with ε∞ = 2.59 from r²SCAN's linear response for S2, since this one's own ε∞ wasn't calculated. Adding the shift gives 6.38 eV.
The density of states per eV and atom, smeared by 0.1 eV, against the energy in eV from the valence top. An orbital's share counts only what lies in the atoms' spheres. Energies with no states are left out. Columns: total, Cl p, Xe p, Xe d.
-5.8: 0.11 0.04 0.00 0.00
-5.6: 0.34 0.14 0.00 0.00
-5.4: 0.48 0.19 0.00 0.00
-5.2: 1.27 0.51 0.01 0.00
-5.0: 0.55 0.22 0.00 0.00
-4.8: 0.20 0.06 0.00 0.00
-4.6: 0.31 0.09 0.00 0.00
-4.4: 0.10 0.03 0.00 0.00
-4.2: 0.02 0.01 0.00 0.00
-4.0: 0.19 0.06 0.00 0.00
-3.8: 0.28 0.09 0.00 0.00
-3.6: 0.86 0.30 0.02 0.00
-3.4: 1.39 0.49 0.04 0.00
-3.2: 1.56 0.57 0.04 0.00
-3.0: 1.23 0.46 0.03 0.00
-2.8: 0.74 0.29 0.01 0.00
-2.6: 0.22 0.08 0.00 0.00
-2.4: 0.19 0.07 0.01 0.00
-2.2: 0.47 0.15 0.05 0.00
-2.0: 0.84 0.12 0.34 0.00
-1.8: 1.21 0.13 0.58 0.00
-1.6: 1.56 0.13 0.83 0.00
-1.4: 1.98 0.16 1.09 0.00
-1.2: 2.32 0.19 1.32 0.00
-1.0: 1.33 0.14 0.73 0.00
-0.8: 0.62 0.15 0.20 0.00
-0.6: 0.96 0.37 0.09 0.00
-0.4: 1.49 0.61 0.09 0.00
-0.2: 1.90 0.81 0.10 0.00
0.0: 0.78 0.34 0.03 0.00
0.2: 0.03 0.01 0.00 0.00
2.8: 0.21 0.09 0.00 0.00
3.0: 0.77 0.34 0.01 0.00
3.2: 1.15 0.50 0.02 0.00
3.4: 0.60 0.27 0.01 0.00
3.6: 0.03 0.01 0.00 0.00
6.6: 0.01 0.00 0.00 0.00
6.8: 0.05 0.00 0.00 0.00
7.0: 0.12 0.00 0.00 0.00
7.2: 0.26 0.01 0.00 0.00
7.4: 0.40 0.02 0.01 0.01
7.6: 0.40 0.01 0.01 0.01
7.8: 0.54 0.01 0.01 0.02
8.0: 0.74 0.02 0.01 0.03
8.2: 0.81 0.02 0.01 0.04
8.4: 0.86 0.02 0.02 0.05
8.6: 0.85 0.02 0.02 0.05
8.8: 0.94 0.03 0.02 0.06
9.0: 0.91 0.03 0.02 0.06

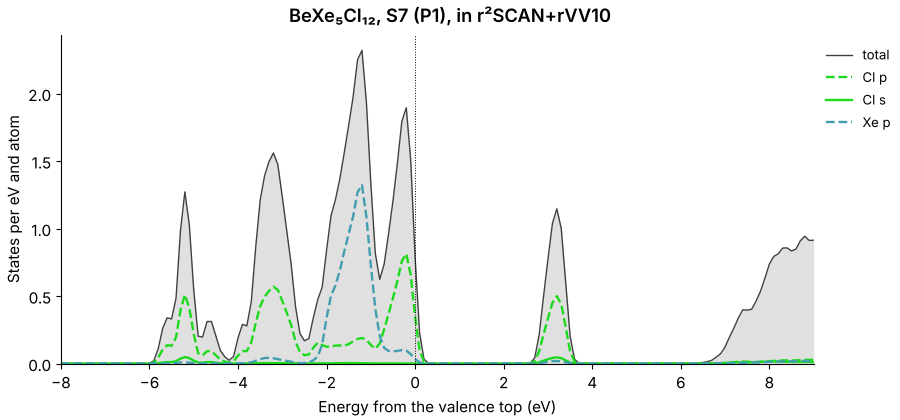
Density of states of S7, smeared by 0.1 eV. The gap on the k-mesh is 2.89 eV. The valence top has most weight on Cl p, and the conduction bottom on Cl p. No bands along a path were calculated for this cell of 36 atoms.

S8, an ordered state, has 36 atoms in the cell that was calculated.
Its relaxation, from the learned potential's structure, with the volume in Å³/atom, the pressure in GPa, the largest force in eV/Å and the energy in meV/atom above the last step's:
36.398 +0.02 0.229 +1.49
35.674 +0.15 0.237 +0.92
35.300 +0.06 0.115 +0.50
35.332 +0.04 0.042 +0.09
35.424 +0.04 0.037 0.00
Relaxed:
P1; a 5.136, b 15.284, c 16.697, α 99.0, β 97.1, γ 95.7
Be 0.743 0.499 0.494
Be 0.242 0.499 0.494
Xe 0.924 0.180 0.398
Xe 0.235 0.084 0.703
Xe 0.749 0.915 0.285
Xe 0.059 0.819 0.589
Xe 0.946 0.675 0.916
Xe 0.384 0.547 0.229
Xe 0.601 0.452 0.758
Xe 0.035 0.324 0.072
Xe 0.596 0.880 0.019
Xe 0.387 0.119 0.969
Cl 0.513 0.596 0.473
Cl 0.042 0.540 0.587
Cl 0.943 0.458 0.400
Cl 0.472 0.403 0.514
Cl 0.343 0.029 0.469
Cl 0.639 0.970 0.519
Cl 0.351 0.538 0.979
Cl 0.632 0.461 0.008
Cl 0.019 0.896 0.829
Cl 0.838 0.689 0.147
Cl 0.148 0.310 0.842
Cl 0.964 0.103 0.159
Cl 0.299 0.056 0.197
Cl 0.813 0.234 0.847
Cl 0.171 0.765 0.140
Cl 0.684 0.944 0.791
Cl 0.375 0.299 0.292
Cl 0.646 0.305 0.216
Cl 0.025 0.303 0.617
Cl 0.695 0.223 0.619
Cl 0.291 0.775 0.369
Cl 0.960 0.696 0.371
Cl 0.337 0.695 0.771
Cl 0.611 0.700 0.696
Be has 4 Cl at 2.02–2.03 Å; Cl–Cl contacts of 1.99–2.01 Å.
By those neighbours, the Be polyhedra share edges with one another and form chains; no two Xe share an anion. All the bonds between cations and anions together form isolated groups and chains.

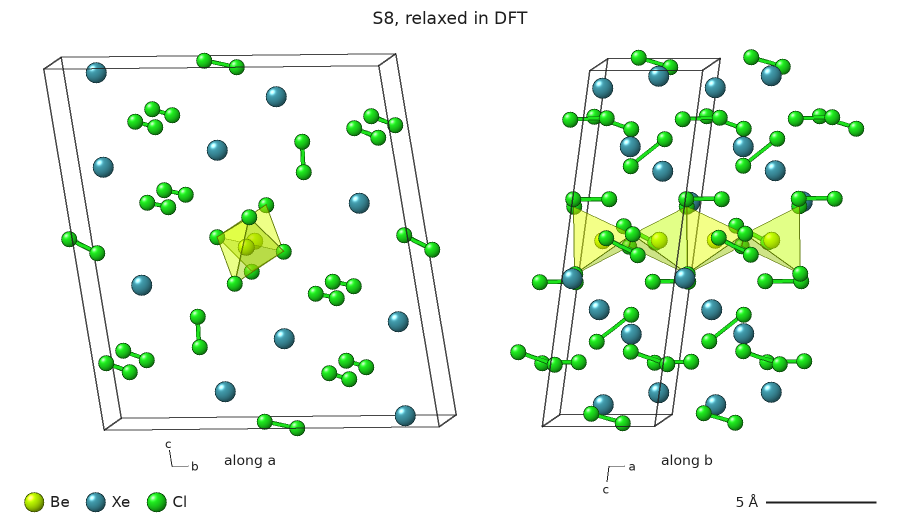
S8, relaxed in DFT, seen along a (left) and along b (right), with its conventional cell outlined. Polyhedra are drawn round Be.

Volume 35.42 Å³/atom. Energy +3.4 meV/atom above DFT's lowest, where the learned potential had +0.8 above its own lowest of these.
On the final k-mesh, 5×2×2, the largest force is 0.038 eV/Å.
The gap is 2.91 eV, and direct to within 0.005 eV.
The valence top lies at k = (0.400, 0.500, 0.000) in the calculated cell's axes, and is 90% Cl p and 10% Xe p. Its inverse masses along x, y and z are 0.14, 0.06 and 0.03 per electron mass.
The conduction bottom lies at k = (0.400, 0.000, 0.500) in the calculated cell's axes, and is 86% Cl p, 10% Cl s and 3% Xe p. Its inverse masses along x, y and z are 0.37, 0.00 and 0.02 per electron mass.
The relaxation and the bands in r²SCAN+rVV10 took 2393 s on 16 CPU cores (AMD EPYC).
In our DFT code, on that code's own k-mesh, r²SCAN without rVV10 gives a gap of 2.84 eV and the hybrid with 38.6% exact exchange 6.33 eV. That share is 1/ε∞, with ε∞ = 2.59 from r²SCAN's linear response for S2, since this one's own ε∞ wasn't calculated. Adding the shift gives 6.40 eV.
The density of states per eV and atom, smeared by 0.1 eV, against the energy in eV from the valence top. An orbital's share counts only what lies in the atoms' spheres. Energies with no states are left out. Columns: total, Cl s, Cl p, Xe p, Xe d.
-5.6: 0.05 0.00 0.02 0.00 0.00
-5.4: 0.64 0.02 0.26 0.01 0.00
-5.2: 1.69 0.07 0.68 0.02 0.00
-5.0: 0.43 0.02 0.17 0.00 0.00
-4.8: 0.30 0.01 0.09 0.00 0.00
-4.6: 0.22 0.01 0.07 0.00 0.00
-4.4: 0.07 0.00 0.02 0.00 0.00
-4.2: 0.03 0.00 0.01 0.00 0.00
-4.0: 0.26 0.00 0.08 0.00 0.00
-3.8: 0.23 0.00 0.08 0.00 0.00
-3.6: 1.07 0.00 0.36 0.03 0.00
-3.4: 1.51 0.00 0.53 0.05 0.00
-3.2: 1.51 0.00 0.54 0.05 0.00
-3.0: 1.25 0.00 0.47 0.03 0.00
-2.8: 0.50 0.00 0.19 0.01 0.00
-2.6: 0.12 0.00 0.04 0.00 0.00
-2.4: 0.24 0.00 0.09 0.01 0.00
-2.2: 0.55 0.00 0.16 0.10 0.00
-2.0: 0.85 0.00 0.12 0.36 0.00
-1.8: 1.31 0.00 0.14 0.63 0.00
-1.6: 1.88 0.01 0.17 1.00 0.00
-1.4: 2.29 0.00 0.17 1.32 0.00
-1.2: 1.99 0.00 0.17 1.13 0.00
-1.0: 0.92 0.00 0.08 0.54 0.00
-0.8: 0.25 0.00 0.06 0.09 0.00
-0.6: 0.97 0.00 0.40 0.05 0.00
-0.4: 1.92 0.00 0.80 0.10 0.00
-0.2: 1.68 0.00 0.74 0.06 0.00
0.0: 0.82 0.00 0.36 0.03 0.00
0.2: 0.04 0.00 0.02 0.00 0.00
2.8: 0.10 0.00 0.04 0.00 0.00
3.0: 0.81 0.04 0.34 0.02 0.00
3.2: 1.62 0.07 0.69 0.04 0.00
3.4: 0.24 0.01 0.10 0.01 0.00
6.6: 0.01 0.00 0.00 0.00 0.00
6.8: 0.02 0.00 0.00 0.00 0.00
7.0: 0.12 0.01 0.00 0.00 0.00
7.2: 0.23 0.01 0.01 0.00 0.00
7.4: 0.41 0.01 0.02 0.01 0.00
7.6: 0.39 0.01 0.01 0.01 0.01
7.8: 0.48 0.01 0.01 0.01 0.01
8.0: 0.67 0.02 0.02 0.01 0.03
8.2: 0.78 0.02 0.02 0.01 0.04
8.4: 0.96 0.02 0.03 0.02 0.06
8.6: 1.01 0.01 0.03 0.02 0.07
8.8: 1.12 0.01 0.03 0.02 0.08
9.0: 0.93 0.01 0.03 0.02 0.07

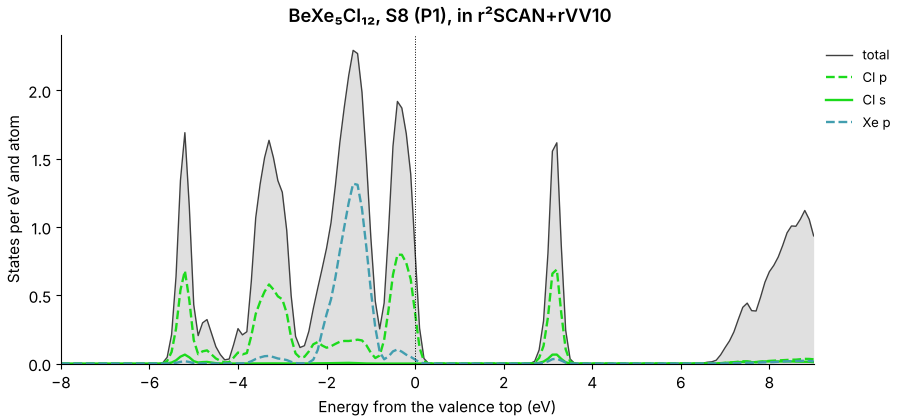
Density of states of S8, smeared by 0.1 eV. The gap on the k-mesh is 2.91 eV. The valence top has most weight on Cl p, and the conduction bottom on Cl p. No bands along a path were calculated for this cell of 36 atoms.
